# The electronic structure of Be3V3Cu2IO12, state by state

The nominal charges in Be3V3Cu2IO12 are Be +2, V +5, Cu +2, I -1 and O -2. A search with a learned interatomic potential found its low states, of which a few were chosen to stand for the rest. The states were relaxed in DFT (VASP 6.6.1, r²SCAN+rVV10, PAW, a cutoff of 600 eV, no spin-orbit coupling and no U), keeping their symmetry. They were picked by the potential's energies, as the lowest states of the close polymorphs and of some unlike ones, so some low states are left out. The relaxations used a coarser k-mesh than the final energies and bands. Spins started parallel, so other magnetic orders weren't tried here. A structure is given by its space group, its conventional cell in Å and degrees, and one atom of each site, with its Wyckoff position and fractional coordinates. Wave vectors and meshes refer to the primitive cell that was calculated, which isn't always the one printed. An atom's neighbours are those within 1.2 times the distance of its nearest, with each distance scaled by the two atoms' covalent radii, and any within the sum of those radii.

S1, an ordered state, has 42 atoms in the cell that was calculated.
Its relaxation, from the learned potential's structure, with the volume in Å³/atom, the pressure in GPa, the largest force in eV/Å and the energy in meV/atom above the last step's:
13.621 -0.40 0.200 +0.63
13.351 +0.65 0.212 +0.83
13.503 +0.02 0.045 +0.01
13.479 +0.12 0.035 0.00
Relaxed:
P42; a 7.835, b 7.835, c 9.222, α 90.0, β 90.0, γ 90.0
Be 4d 0.772 0.095 0.492
Be 2b 0.500 0.500 0.747
V 4d 0.275 0.601 0.996
V 2a 0.000 0.000 0.242
Cu 4d 0.379 0.213 0.837
I 2c 0.500 0.000 0.018
O 4d 0.355 0.415 0.352
O 4d 0.127 0.118 0.137
O 4d 0.280 0.101 0.488
O 4d 0.608 0.226 0.486
O 4d 0.147 0.123 0.845
O 4d 0.368 0.375 0.664
Be has 4 O at 1.59–1.64 Å; V has 4 O at 1.66–1.78 Å; Cu has 4 I/O at 1.95–2.55 Å (uncounted ones from 2.30).
By those neighbours, no two Be share an anion; no two V share an anion; the Cu polyhedra share corners with one another and form isolated groups. All the bonds between cations and anions together form a three-dimensional network.

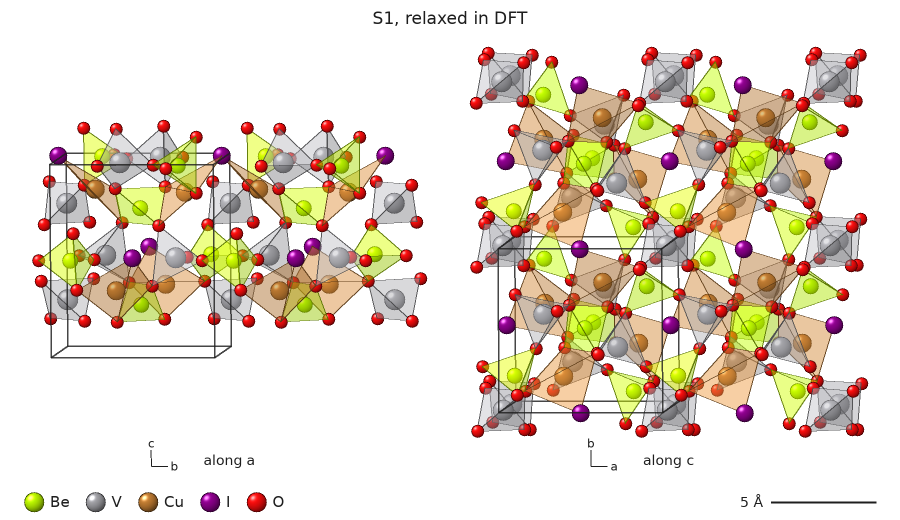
S1, relaxed in DFT, seen along a (left) and along c (right), with its conventional cell outlined. Polyhedra are drawn round Be, V and Cu.

Volume 13.48 Å³/atom. Energy 0.0 meV/atom above DFT's lowest, where the learned potential had 0.0 above its own lowest of these.
On the final k-mesh, 3×3×3, the largest force is 0.031 eV/Å.
The gap is 0.84 eV, and the smallest direct one 0.88 eV.
The valence top lies at k = (0.000, 0.000, 0.333) in the calculated cell's axes in the down spin, and is 66% I p, 24% O p and 7% Cu d. Its inverse masses along x, y and z are 0.27, 0.27 and 0.14 per electron mass.
The conduction bottom lies at k = (0.000, 0.000, 0.000) in the calculated cell's axes in the down spin, and is 61% Cu d, 12% V d, 12% O p and 11% I p. Its inverse masses along x, y and z are 0.44, 0.44 and 0.20 per electron mass.
The net moment's size is 4.00 μB for the 42 atoms, with O 0.01 to 0.07, Cu 0.55 and I 0.24 in the atoms' spheres.
The relaxation and the bands in r²SCAN+rVV10 took 6735 s on 16 CPU cores (Intel(R) Xeon(R) Processor @ 2.80GHz).
The bands nearest the valence top, in eV from it, for the up spin:
Γ: -0.94 -0.94 -0.47 -0.25 -0.24 -0.24 -0.15 -0.15 2.64 2.73 2.73 2.80 2.82 2.86 2.93 2.93
X: -1.01 -0.92 -0.33 -0.31 -0.26 -0.21 -0.16 -0.12 2.63 2.67 2.67 2.77 2.83 2.87 2.88 2.97
M: -0.97 -0.97 -0.38 -0.26 -0.25 -0.25 -0.25 0.04 2.56 2.56 2.62 2.73 2.86 2.88 2.97 2.97
Z: -1.00 -0.88 -0.40 -0.40 -0.28 -0.28 -0.13 -0.11 2.67 2.72 2.72 2.79 2.87 2.89 2.89 2.97
R: -0.99 -0.99 -0.38 -0.36 -0.26 -0.24 -0.13 -0.10 2.59 2.69 2.72 2.76 2.85 2.90 2.93 3.00
A: -0.98 -0.97 -0.33 -0.33 -0.27 -0.24 -0.09 -0.09 2.53 2.57 2.70 2.70 2.90 2.95 2.95 3.04
0.2 of the way from Γ to X: -0.95 -0.94 -0.47 -0.26 -0.24 -0.23 -0.16 -0.15 2.64 2.72 2.72 2.81 2.82 2.86 2.92 2.94
0.4 of the way from Γ to X: -0.97 -0.94 -0.44 -0.26 -0.24 -0.21 -0.17 -0.14 2.64 2.70 2.71 2.80 2.82 2.87 2.91 2.94
0.6 of the way from Γ to X: -0.99 -0.93 -0.40 -0.27 -0.25 -0.21 -0.17 -0.13 2.64 2.68 2.69 2.79 2.83 2.87 2.89 2.96
0.8 of the way from Γ to X: -1.01 -0.92 -0.36 -0.29 -0.26 -0.21 -0.16 -0.12 2.63 2.67 2.67 2.77 2.83 2.87 2.88 2.97
0.2 of the way from X to M: -1.01 -0.92 -0.33 -0.31 -0.26 -0.23 -0.18 -0.08 2.63 2.65 2.68 2.77 2.83 2.86 2.90 2.97
0.4 of the way from X to M: -1.02 -0.93 -0.31 -0.30 -0.29 -0.25 -0.20 -0.03 2.61 2.61 2.66 2.75 2.84 2.86 2.93 2.98
0.6 of the way from X to M: -1.00 -0.94 -0.34 -0.29 -0.28 -0.25 -0.21 0.01 2.58 2.59 2.64 2.74 2.85 2.86 2.95 2.98
0.8 of the way from X to M: -0.98 -0.96 -0.37 -0.27 -0.26 -0.24 -0.23 0.03 2.57 2.57 2.62 2.73 2.86 2.87 2.97 2.97
0.2 of the way from M to Γ: -0.97 -0.97 -0.36 -0.29 -0.26 -0.24 -0.23 0.03 2.57 2.58 2.63 2.73 2.86 2.87 2.96 2.97
0.4 of the way from M to Γ: -0.97 -0.95 -0.35 -0.31 -0.27 -0.23 -0.21 -0.02 2.60 2.61 2.66 2.75 2.85 2.86 2.95 2.96
0.6 of the way from M to Γ: -0.97 -0.94 -0.41 -0.26 -0.26 -0.22 -0.20 -0.09 2.63 2.66 2.69 2.78 2.83 2.86 2.93 2.95
0.8 of the way from M to Γ: -0.95 -0.94 -0.46 -0.26 -0.24 -0.22 -0.17 -0.14 2.64 2.71 2.72 2.80 2.82 2.86 2.93 2.94
0.2 of the way from Γ to Z: -0.97 -0.92 -0.47 -0.26 -0.25 -0.24 -0.16 -0.14 2.64 2.71 2.75 2.80 2.83 2.86 2.92 2.94
0.4 of the way from Γ to Z: -0.99 -0.90 -0.47 -0.29 -0.26 -0.25 -0.15 -0.13 2.65 2.69 2.77 2.79 2.84 2.87 2.90 2.94
0.6 of the way from Γ to Z: -1.00 -0.89 -0.45 -0.32 -0.27 -0.26 -0.14 -0.12 2.67 2.68 2.77 2.78 2.86 2.88 2.88 2.94
0.8 of the way from Γ to Z: -1.00 -0.89 -0.43 -0.36 -0.28 -0.27 -0.13 -0.11 2.67 2.69 2.74 2.78 2.87 2.88 2.88 2.95
0.2 of the way from Z to R: -1.01 -0.89 -0.40 -0.40 -0.28 -0.26 -0.13 -0.11 2.65 2.72 2.72 2.78 2.87 2.89 2.89 2.96
0.4 of the way from Z to R: -1.03 -0.91 -0.40 -0.38 -0.27 -0.24 -0.14 -0.10 2.63 2.72 2.72 2.78 2.86 2.90 2.91 2.96
0.6 of the way from Z to R: -1.03 -0.94 -0.40 -0.37 -0.26 -0.22 -0.15 -0.10 2.61 2.71 2.72 2.77 2.86 2.90 2.92 2.97
0.8 of the way from Z to R: -1.02 -0.97 -0.39 -0.36 -0.26 -0.23 -0.14 -0.10 2.60 2.69 2.72 2.77 2.85 2.90 2.93 2.99
0.2 of the way from R to A: -1.01 -0.98 -0.38 -0.35 -0.26 -0.25 -0.12 -0.10 2.59 2.67 2.73 2.75 2.87 2.90 2.94 2.99
0.4 of the way from R to A: -1.03 -0.98 -0.36 -0.33 -0.28 -0.25 -0.10 -0.10 2.57 2.63 2.72 2.73 2.89 2.92 2.96 2.98
0.6 of the way from R to A: -1.00 -0.98 -0.35 -0.30 -0.29 -0.25 -0.10 -0.09 2.55 2.60 2.71 2.72 2.89 2.95 2.97 2.99
0.8 of the way from R to A: -0.98 -0.98 -0.33 -0.32 -0.28 -0.25 -0.09 -0.09 2.54 2.58 2.70 2.70 2.90 2.95 2.96 3.02
0.2 of the way from A to Z: -0.99 -0.97 -0.33 -0.32 -0.28 -0.25 -0.10 -0.09 2.54 2.58 2.70 2.71 2.90 2.95 2.96 3.02
0.4 of the way from A to Z: -1.05 -0.95 -0.35 -0.34 -0.28 -0.25 -0.12 -0.09 2.57 2.62 2.72 2.73 2.89 2.94 2.96 2.98
0.6 of the way from A to Z: -1.06 -0.93 -0.39 -0.36 -0.28 -0.23 -0.15 -0.09 2.61 2.67 2.73 2.76 2.88 2.90 2.94 2.96
0.8 of the way from A to Z: -1.02 -0.90 -0.41 -0.39 -0.28 -0.25 -0.14 -0.10 2.65 2.70 2.73 2.78 2.87 2.89 2.90 2.96
0.2 of the way from X to R: -1.01 -0.93 -0.33 -0.32 -0.26 -0.22 -0.15 -0.12 2.63 2.67 2.67 2.77 2.83 2.87 2.88 2.97
0.4 of the way from X to R: -1.00 -0.95 -0.34 -0.34 -0.26 -0.23 -0.13 -0.12 2.62 2.68 2.69 2.77 2.84 2.88 2.89 2.97
0.6 of the way from X to R: -1.00 -0.97 -0.36 -0.35 -0.26 -0.23 -0.12 -0.11 2.60 2.69 2.70 2.77 2.84 2.89 2.90 2.97
0.8 of the way from X to R: -0.99 -0.99 -0.37 -0.36 -0.26 -0.24 -0.13 -0.10 2.60 2.69 2.71 2.77 2.85 2.90 2.92 2.98
0.2 of the way from M to A: -0.97 -0.97 -0.38 -0.25 -0.25 -0.25 -0.24 0.04 2.56 2.57 2.62 2.73 2.86 2.89 2.95 3.00
0.4 of the way from M to A: -0.98 -0.97 -0.38 -0.26 -0.26 -0.24 -0.22 0.02 2.55 2.57 2.63 2.73 2.88 2.91 2.93 3.02
0.6 of the way from M to A: -0.98 -0.97 -0.37 -0.28 -0.27 -0.24 -0.18 -0.01 2.54 2.57 2.65 2.72 2.89 2.91 2.95 3.03
0.8 of the way from M to A: -0.98 -0.97 -0.35 -0.30 -0.27 -0.24 -0.14 -0.05 2.53 2.57 2.68 2.71 2.90 2.92 2.99 3.00
The bands nearest the valence top, in eV from it, for the down spin:
Γ: -0.83 -0.82 -0.82 -0.69 -0.58 -0.58 -0.05 -0.05 0.84 1.11 1.17 1.17 2.70 2.80 2.80 2.84
X: -0.93 -0.84 -0.81 -0.78 -0.54 -0.54 -0.09 -0.07 0.97 1.07 1.21 1.22 2.72 2.73 2.73 2.82
M: -0.84 -0.84 -0.72 -0.67 -0.67 -0.53 -0.20 -0.02 1.04 1.08 1.08 1.35 2.63 2.63 2.65 2.76
Z: -0.89 -0.84 -0.78 -0.78 -0.59 -0.52 -0.10 0.01 0.94 0.94 1.16 1.17 2.72 2.80 2.80 2.88
R: -0.91 -0.90 -0.80 -0.79 -0.55 -0.51 -0.10 -0.08 0.97 1.01 1.15 1.28 2.66 2.76 2.80 2.83
A: -0.92 -0.77 -0.72 -0.63 -0.63 -0.63 -0.11 -0.11 0.99 1.17 1.18 1.18 2.59 2.65 2.74 2.74
0.2 of the way from Γ to X: -0.84 -0.83 -0.82 -0.70 -0.58 -0.58 -0.05 -0.05 0.85 1.11 1.17 1.18 2.70 2.79 2.79 2.85
0.4 of the way from Γ to X: -0.86 -0.84 -0.81 -0.73 -0.57 -0.56 -0.07 -0.06 0.88 1.11 1.18 1.19 2.71 2.77 2.78 2.85
0.6 of the way from Γ to X: -0.89 -0.85 -0.80 -0.76 -0.55 -0.55 -0.08 -0.06 0.92 1.10 1.19 1.20 2.71 2.75 2.76 2.84
0.8 of the way from Γ to X: -0.92 -0.85 -0.79 -0.78 -0.54 -0.54 -0.09 -0.07 0.96 1.08 1.20 1.21 2.72 2.73 2.75 2.82
0.2 of the way from X to M: -0.91 -0.84 -0.80 -0.77 -0.56 -0.52 -0.11 -0.06 0.98 1.07 1.18 1.25 2.71 2.72 2.73 2.81
0.4 of the way from X to M: -0.89 -0.85 -0.78 -0.74 -0.59 -0.51 -0.14 -0.04 0.99 1.07 1.15 1.29 2.68 2.69 2.71 2.79
0.6 of the way from X to M: -0.87 -0.84 -0.75 -0.70 -0.63 -0.52 -0.17 -0.03 1.01 1.08 1.12 1.32 2.65 2.67 2.68 2.77
0.8 of the way from X to M: -0.85 -0.84 -0.73 -0.68 -0.66 -0.52 -0.20 -0.02 1.03 1.08 1.10 1.34 2.64 2.64 2.66 2.76
0.2 of the way from M to Γ: -0.86 -0.84 -0.73 -0.68 -0.65 -0.52 -0.19 -0.02 1.01 1.08 1.10 1.34 2.65 2.65 2.67 2.77
0.4 of the way from M to Γ: -0.88 -0.87 -0.75 -0.71 -0.62 -0.52 -0.15 -0.03 0.97 1.09 1.14 1.29 2.67 2.69 2.71 2.79
0.6 of the way from M to Γ: -0.87 -0.86 -0.77 -0.72 -0.60 -0.53 -0.10 -0.04 0.91 1.10 1.16 1.23 2.70 2.74 2.76 2.83
0.8 of the way from M to Γ: -0.84 -0.84 -0.81 -0.71 -0.59 -0.56 -0.06 -0.05 0.86 1.11 1.17 1.19 2.70 2.78 2.79 2.85
0.2 of the way from Γ to Z: -0.84 -0.83 -0.82 -0.69 -0.59 -0.57 -0.06 -0.03 0.84 1.10 1.17 1.17 2.71 2.78 2.83 2.84
0.4 of the way from Γ to Z: -0.86 -0.83 -0.82 -0.71 -0.60 -0.55 -0.08 -0.02 0.85 1.07 1.17 1.17 2.72 2.75 2.85 2.85
0.6 of the way from Γ to Z: -0.87 -0.83 -0.82 -0.73 -0.60 -0.54 -0.09 0.00 0.87 1.03 1.17 1.17 2.73 2.75 2.84 2.87
0.8 of the way from Γ to Z: -0.89 -0.83 -0.80 -0.76 -0.59 -0.53 -0.09 0.01 0.90 0.98 1.16 1.17 2.72 2.78 2.83 2.88
0.2 of the way from Z to R: -0.89 -0.84 -0.79 -0.78 -0.59 -0.52 -0.10 0.00 0.94 0.95 1.16 1.18 2.71 2.80 2.81 2.87
0.4 of the way from Z to R: -0.90 -0.85 -0.80 -0.78 -0.57 -0.52 -0.10 -0.02 0.94 0.96 1.16 1.21 2.69 2.80 2.81 2.85
0.6 of the way from Z to R: -0.91 -0.87 -0.81 -0.78 -0.56 -0.52 -0.10 -0.04 0.95 0.99 1.16 1.24 2.68 2.78 2.81 2.83
0.8 of the way from Z to R: -0.91 -0.88 -0.81 -0.78 -0.55 -0.52 -0.10 -0.07 0.96 1.00 1.15 1.27 2.67 2.77 2.81 2.83
0.2 of the way from R to A: -0.92 -0.88 -0.80 -0.77 -0.55 -0.52 -0.10 -0.08 0.97 1.02 1.15 1.27 2.65 2.74 2.80 2.80
0.4 of the way from R to A: -0.92 -0.84 -0.78 -0.75 -0.56 -0.55 -0.10 -0.09 0.97 1.05 1.16 1.26 2.64 2.71 2.78 2.78
0.6 of the way from R to A: -0.92 -0.81 -0.75 -0.71 -0.58 -0.57 -0.11 -0.10 0.98 1.09 1.17 1.24 2.62 2.67 2.75 2.76
0.8 of the way from R to A: -0.92 -0.79 -0.73 -0.67 -0.62 -0.60 -0.11 -0.11 0.99 1.13 1.17 1.21 2.60 2.65 2.74 2.74
0.2 of the way from A to Z: -0.92 -0.80 -0.74 -0.69 -0.61 -0.58 -0.11 -0.10 0.99 1.11 1.18 1.22 2.60 2.66 2.74 2.75
0.4 of the way from A to Z: -0.92 -0.83 -0.78 -0.73 -0.57 -0.55 -0.11 -0.08 0.97 1.04 1.18 1.23 2.64 2.70 2.77 2.78
0.6 of the way from A to Z: -0.90 -0.85 -0.81 -0.76 -0.56 -0.54 -0.11 -0.04 0.96 0.99 1.18 1.22 2.67 2.76 2.80 2.82
0.8 of the way from A to Z: -0.89 -0.85 -0.80 -0.78 -0.58 -0.53 -0.10 -0.01 0.94 0.95 1.17 1.19 2.70 2.79 2.81 2.86
0.2 of the way from X to R: -0.93 -0.85 -0.80 -0.78 -0.54 -0.53 -0.09 -0.07 0.97 1.07 1.20 1.23 2.71 2.74 2.74 2.82
0.4 of the way from X to R: -0.92 -0.86 -0.80 -0.78 -0.54 -0.53 -0.09 -0.07 0.97 1.05 1.19 1.24 2.69 2.75 2.76 2.82
0.6 of the way from X to R: -0.91 -0.88 -0.79 -0.79 -0.55 -0.52 -0.10 -0.07 0.97 1.03 1.17 1.26 2.68 2.76 2.78 2.83
0.8 of the way from X to R: -0.91 -0.89 -0.80 -0.79 -0.55 -0.52 -0.10 -0.08 0.97 1.01 1.15 1.27 2.67 2.76 2.79 2.83
0.2 of the way from M to A: -0.86 -0.81 -0.72 -0.68 -0.65 -0.53 -0.20 -0.02 1.05 1.05 1.11 1.34 2.62 2.64 2.66 2.76
0.4 of the way from M to A: -0.88 -0.80 -0.71 -0.69 -0.65 -0.55 -0.19 -0.04 1.03 1.07 1.13 1.31 2.61 2.65 2.67 2.76
0.6 of the way from M to A: -0.90 -0.78 -0.71 -0.69 -0.64 -0.57 -0.17 -0.06 1.01 1.09 1.15 1.27 2.60 2.65 2.70 2.76
0.8 of the way from M to A: -0.91 -0.78 -0.71 -0.66 -0.64 -0.60 -0.14 -0.08 1.00 1.13 1.16 1.23 2.59 2.65 2.72 2.75
The density of states per eV and atom, smeared by 0.1 eV, against the energy in eV from the valence top. An orbital's share counts only what lies in the atoms' spheres. Energies with no states are left out. Columns: total, Be s, O p, V d, Cu d, I p, up, down.
-6.4: 0.04 0.00 0.02 0.01 0.00 0.00 0.04 0.00
-6.2: 0.54 0.03 0.28 0.07 0.03 0.00 0.36 0.19
-6.0: 0.70 0.05 0.37 0.09 0.03 0.00 0.30 0.40
-5.8: 0.72 0.06 0.39 0.09 0.03 0.00 0.37 0.34
-5.6: 0.52 0.02 0.27 0.06 0.04 0.00 0.30 0.22
-5.4: 0.49 0.01 0.25 0.06 0.04 0.00 0.25 0.23
-5.2: 0.60 0.01 0.30 0.07 0.04 0.00 0.33 0.27
-5.0: 0.80 0.01 0.40 0.09 0.07 0.01 0.42 0.38
-4.8: 0.75 0.01 0.38 0.09 0.06 0.01 0.40 0.35
-4.6: 0.66 0.01 0.34 0.07 0.05 0.00 0.33 0.32
-4.4: 0.80 0.00 0.43 0.10 0.05 0.01 0.41 0.39
-4.2: 0.85 0.00 0.46 0.10 0.06 0.01 0.36 0.49
-4.0: 0.71 0.00 0.38 0.08 0.05 0.01 0.36 0.35
-3.8: 0.80 0.00 0.42 0.09 0.06 0.01 0.42 0.38
-3.6: 1.00 0.00 0.52 0.10 0.09 0.02 0.47 0.53
-3.4: 0.90 0.00 0.46 0.07 0.10 0.01 0.46 0.44
-3.2: 0.83 0.00 0.42 0.05 0.12 0.01 0.44 0.39
-3.0: 0.80 0.00 0.39 0.04 0.14 0.02 0.40 0.39
-2.8: 0.78 0.00 0.36 0.04 0.16 0.02 0.42 0.36
-2.6: 0.81 0.00 0.37 0.03 0.20 0.02 0.47 0.34
-2.4: 1.08 0.00 0.46 0.04 0.31 0.03 0.55 0.53
-2.2: 1.08 0.00 0.45 0.04 0.35 0.03 0.51 0.57
-2.0: 0.82 0.00 0.35 0.02 0.27 0.02 0.38 0.45
-1.8: 0.79 0.00 0.35 0.02 0.25 0.02 0.45 0.34
-1.6: 0.93 0.00 0.42 0.02 0.29 0.02 0.50 0.43
-1.4: 0.88 0.00 0.36 0.02 0.35 0.01 0.47 0.41
-1.2: 0.87 0.00 0.38 0.01 0.32 0.01 0.44 0.44
-1.0: 0.67 0.00 0.30 0.01 0.24 0.01 0.30 0.37
-0.8: 0.41 0.00 0.14 0.01 0.17 0.02 0.05 0.36
-0.6: 0.24 0.00 0.06 0.01 0.12 0.02 0.01 0.23
-0.4: 0.29 0.00 0.06 0.01 0.08 0.07 0.23 0.06
-0.2: 0.46 0.00 0.09 0.01 0.08 0.15 0.37 0.10
0.0: 0.24 0.00 0.04 0.00 0.03 0.09 0.10 0.13
0.2: 0.01 0.00 0.00 0.00 0.00 0.00 0.00 0.01
0.8: 0.04 0.00 0.00 0.00 0.02 0.00 0.00 0.04
1.0: 0.19 0.00 0.03 0.02 0.10 0.02 0.00 0.19
1.2: 0.21 0.00 0.03 0.02 0.11 0.02 0.00 0.21
1.4: 0.04 0.00 0.01 0.00 0.02 0.00 0.00 0.04
2.4: 0.03 0.00 0.00 0.02 0.00 0.00 0.02 0.00
2.6: 0.42 0.00 0.06 0.29 0.00 0.00 0.26 0.16
2.8: 0.85 0.00 0.14 0.58 0.01 0.00 0.42 0.43
3.0: 0.89 0.00 0.16 0.59 0.01 0.00 0.44 0.45
3.2: 0.58 0.00 0.11 0.38 0.01 0.00 0.26 0.32
3.4: 0.10 0.00 0.02 0.06 0.00 0.00 0.03 0.07
3.8: 0.19 0.00 0.03 0.11 0.00 0.00 0.13 0.06
4.0: 0.67 0.00 0.11 0.39 0.01 0.00 0.36 0.31
4.2: 0.99 0.01 0.19 0.56 0.01 0.00 0.49 0.50
4.4: 0.94 0.00 0.19 0.52 0.01 0.00 0.46 0.48
4.6: 0.63 0.00 0.13 0.35 0.00 0.00 0.29 0.34
4.8: 0.32 0.00 0.07 0.18 0.00 0.00 0.16 0.16
5.0: 0.44 0.00 0.10 0.24 0.00 0.00 0.22 0.23
5.2: 0.11 0.00 0.02 0.05 0.00 0.00 0.05 0.06
5.4: 0.07 0.00 0.01 0.01 0.00 0.00 0.04 0.02
5.6: 0.24 0.00 0.03 0.03 0.01 0.01 0.14 0.10
5.8: 0.15 0.00 0.02 0.02 0.01 0.01 0.05 0.10
6.0: 0.01 0.00 0.00 0.00 0.00 0.00 0.00 0.01
6.4: 0.01 0.00 0.00 0.00 0.00 0.00 0.01 0.00
6.6: 0.12 0.00 0.01 0.00 0.00 0.00 0.09 0.03
6.8: 0.20 0.00 0.02 0.01 0.01 0.01 0.09 0.11
7.0: 0.13 0.00 0.02 0.00 0.00 0.00 0.05 0.08
7.2: 0.07 0.00 0.01 0.00 0.00 0.00 0.03 0.04
7.4: 0.14 0.00 0.01 0.00 0.00 0.00 0.08 0.05
7.6: 0.19 0.00 0.02 0.00 0.00 0.00 0.09 0.10
7.8: 0.20 0.00 0.02 0.00 0.00 0.00 0.11 0.09
8.0: 0.23 0.00 0.02 0.00 0.00 0.00 0.11 0.12
8.2: 0.21 0.00 0.02 0.00 0.00 0.00 0.11 0.10
8.4: 0.22 0.00 0.02 0.00 0.00 0.00 0.10 0.13
8.6: 0.17 0.00 0.01 0.00 0.00 0.00 0.10 0.07
8.8: 0.27 0.00 0.02 0.00 0.00 0.00 0.12 0.14
9.0: 0.15 0.00 0.01 0.00 0.00 0.00 0.08 0.08
9.2: 0.23 0.00 0.02 0.01 0.00 0.00 0.12 0.11
9.4: 0.22 0.00 0.02 0.01 0.00 0.00 0.11 0.11
9.6: 0.25 0.00 0.02 0.01 0.00 0.00 0.13 0.12
9.8: 0.26 0.00 0.03 0.01 0.00 0.00 0.12 0.13
10.0: 0.27 0.00 0.03 0.01 0.00 0.00 0.14 0.13
10.2: 0.32 0.00 0.03 0.01 0.00 0.01 0.16 0.16
10.4: 0.24 0.00 0.03 0.01 0.00 0.00 0.11 0.12
10.6: 0.23 0.00 0.03 0.00 0.00 0.00 0.13 0.11
10.8: 0.32 0.00 0.04 0.01 0.00 0.00 0.15 0.17
11.0: 0.34 0.00 0.04 0.01 0.00 0.00 0.19 0.16
11.2: 0.45 0.00 0.05 0.01 0.01 0.00 0.23 0.22
11.4: 0.41 0.00 0.05 0.01 0.01 0.00 0.19 0.22
11.6: 0.39 0.00 0.04 0.01 0.01 0.00 0.20 0.19
11.8: 0.37 0.00 0.04 0.01 0.00 0.00 0.18 0.19
12.0: 0.37 0.00 0.04 0.01 0.00 0.00 0.19 0.19
12.2: 0.32 0.00 0.04 0.01 0.00 0.00 0.16 0.17
12.4: 0.36 0.00 0.04 0.01 0.00 0.00 0.18 0.18
12.6: 0.32 0.00 0.04 0.01 0.00 0.00 0.16 0.16
12.8: 0.31 0.00 0.03 0.01 0.00 0.00 0.16 0.15
13.0: 0.40 0.00 0.04 0.01 0.01 0.00 0.20 0.20
13.2: 0.41 0.00 0.04 0.01 0.01 0.00 0.22 0.20
13.4: 0.43 0.00 0.04 0.01 0.01 0.00 0.21 0.22
13.6: 0.32 0.00 0.03 0.01 0.01 0.00 0.16 0.16
13.8: 0.33 0.00 0.03 0.01 0.01 0.00 0.17 0.17
14.0: 0.37 0.00 0.04 0.01 0.01 0.00 0.19 0.18

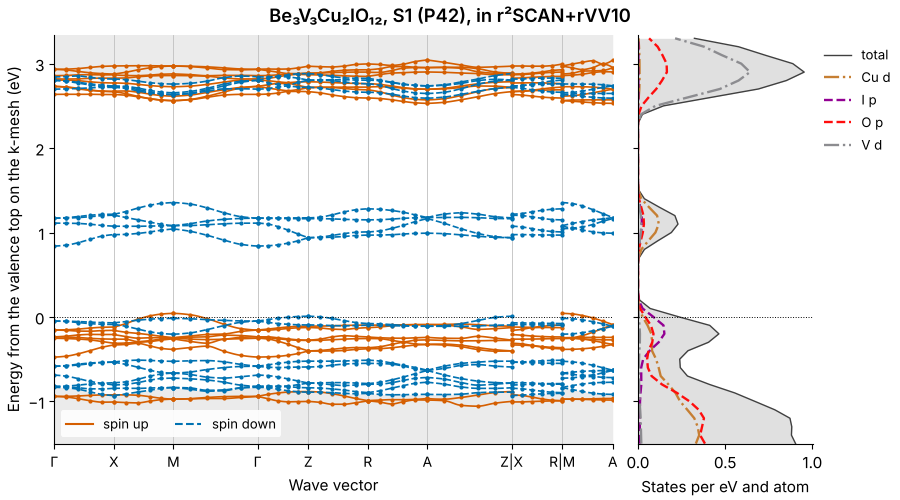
Bands and density of states of S1, in its cell of 42 atoms. The gap is 0.84 eV on the k-mesh, which misses an edge, and 0.80 eV along this path. On the mesh the valence top has most weight on I p, and the conduction bottom on Cu d. Dots are calculated levels and lines join them in order of energy; only 16 bands round the valence top were kept for each spin, and any others lie in the grey areas.

S10, an ordered state of polymorph S11, has 42 atoms in the cell that was calculated.
Its relaxation, from the learned potential's structure, with the volume in Å³/atom, the pressure in GPa, the largest force in eV/Å and the energy in meV/atom above the last step's:
15.741 -0.44 0.388 +7.32
15.428 +0.05 0.390 +6.84
15.420 +0.14 0.278 +5.82
15.483 -0.14 0.174 +5.51
15.497 +0.01 0.136 +5.09
15.509 -0.02 0.127 +5.18
15.493 +0.02 0.116 +4.74
15.509 +0.10 0.120 +4.56
15.548 -0.11 0.140 +4.45
15.537 -0.12 0.144 +4.40
15.510 -0.06 0.115 +4.29
15.517 -0.10 0.066 +4.17
15.493 +0.03 0.070 +4.12
15.488 -0.03 0.064 +4.06
15.493 -0.05 0.082 +4.00
15.484 -0.10 0.134 +3.90
15.444 -0.35 0.278 +3.70
15.367 -0.06 0.258 +3.50
15.368 -0.15 0.170 +3.31
15.323 +0.10 0.250 +3.05
15.263 -0.85 0.594 +4.25
15.283 +0.19 0.571 +3.44
15.302 -0.12 0.155 +2.91
15.302 -0.16 0.155 +2.91
14.997 +0.21 0.201 +3.65
15.282 -0.01 0.045 +2.78
15.276 0.00 0.040 +2.72
15.262 +0.01 0.038 +2.65
15.231 -0.18 0.126 +2.31
15.210 -0.44 0.527 +2.85
15.249 -0.40 0.230 +2.14
15.309 -0.57 0.292 +1.84
15.326 -0.43 0.482 +1.58
15.321 +0.20 0.271 +1.15
15.368 -0.22 0.266 +0.57
15.403 -0.11 0.206 +0.37
15.413 -0.16 0.131 +0.23
15.349 +0.13 0.102 +0.19
15.382 -0.07 0.110 +0.07
15.392 +0.01 0.107 +0.04
15.381 -0.03 0.042 +0.01
15.376 +0.01 0.067 +0.01
15.382 -0.05 0.019 0.00
Relaxed:
P1; a 8.237, b 8.539, c 9.204, α 88.0, β 87.1, γ 89.3
Be 0.058 0.742 0.505
Be 0.932 0.282 0.499
Be 0.459 0.009 0.760
Be 0.239 0.442 0.021
Be 0.757 0.571 0.981
Be 0.536 0.002 0.245
V 0.560 0.245 0.009
V 0.434 0.772 0.995
V 0.960 0.529 0.255
V 0.739 0.951 0.517
V 0.255 0.075 0.485
V 0.038 0.492 0.744
Cu 0.347 0.298 0.757
Cu 0.751 0.760 0.751
Cu 0.257 0.772 0.266
Cu 0.251 0.271 0.259
I 0.563 0.475 0.639
I 0.459 0.554 0.365
O 0.396 0.107 0.340
O 0.646 0.918 0.364
O 0.110 0.417 0.163
O 0.832 0.598 0.133
O 0.117 0.223 0.437
O 0.878 0.802 0.565
O 0.180 0.895 0.477
O 0.821 0.127 0.509
O 0.176 0.409 0.864
O 0.887 0.603 0.839
O 0.336 0.101 0.649
O 0.607 0.923 0.672
O 0.361 0.883 0.862
O 0.522 0.152 0.852
O 0.953 0.347 0.658
O 0.127 0.615 0.619
O 0.322 0.609 0.022
O 0.674 0.405 0.969
O 0.366 0.305 0.077
O 0.633 0.722 0.938
O 0.056 0.684 0.338
O 0.869 0.415 0.385
O 0.634 0.119 0.134
O 0.428 0.875 0.159
Be has 4 O at 1.58–1.68 Å; V has 4 O at 1.65–1.77 Å; Cu has 3 to 5 I/O at 1.89–3.14 Å (uncounted ones from 2.29); V–Cu contacts of 2.61–2.66 Å; I–I contacts of 2.77 Å.
By those neighbours, no two Be share an anion; no two V share an anion; the Cu polyhedra share corners with one another and form isolated groups. All the bonds between cations and anions together form a three-dimensional network.

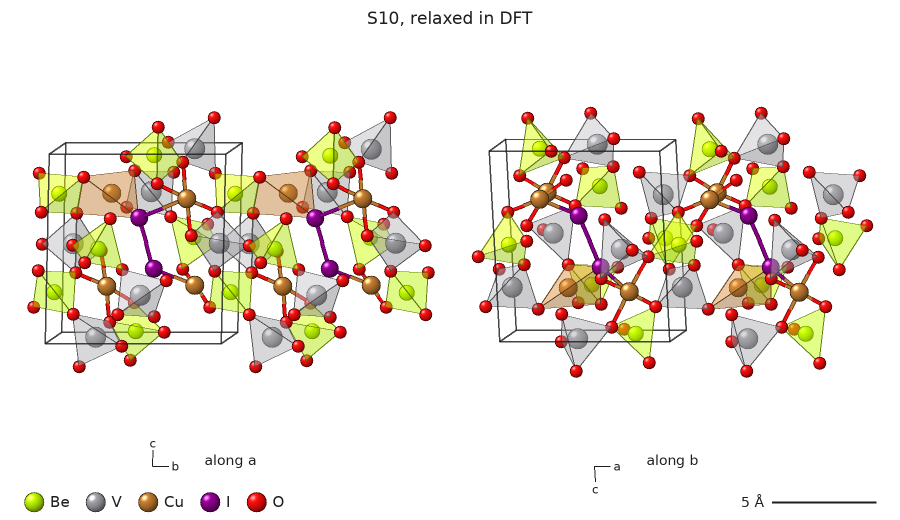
S10, relaxed in DFT, seen along a (left) and along b (right), with its conventional cell outlined. Polyhedra are drawn round Be, V and Cu where four to nine neighbours enclose it.

Volume 15.38 Å³/atom. Energy +21.7 meV/atom above DFT's lowest, where the learned potential had +9.5 above its own lowest of these.
On the final k-mesh, 3×3×3, the largest force is 0.019 eV/Å.
The gap is 0.47 eV, and the smallest direct one 0.48 eV.
The valence top lies at k = (0.000, 0.000, 0.000) in the calculated cell's axes in the down spin, and is 70% Cu d, 14% I p and 11% O p. Its inverse masses along x, y and z are 0.23, 0.07 and 0.01 per electron mass.
The conduction bottom lies at k = (0.333, -0.333, 0.333) in the calculated cell's axes in the down spin, and is 62% Cu d, 23% O p and 10% V d. Its inverse masses along x, y and z are 0.09, 0.01 and 0.12 per electron mass.
The net moment's size is 2.00 μB for the 42 atoms, with O 0.00 to 0.09 and Cu 0.00 to 0.61 in the atoms' spheres.
The relaxation and the bands in r²SCAN+rVV10 took 16372 s on 16 CPU cores (AMD EPYC), not counting earlier runs of it.
The density of states per eV and atom, smeared by 0.1 eV, against the energy in eV from the valence top. An orbital's share counts only what lies in the atoms' spheres. Energies with no states are left out. Columns: total, Be p, O p, V d, Cu d, I p, up, down.
-7.4: 0.09 0.00 0.04 0.01 0.01 0.00 0.08 0.01
-7.2: 0.31 0.01 0.16 0.03 0.03 0.00 0.15 0.16
-7.0: 0.22 0.00 0.11 0.02 0.02 0.00 0.13 0.09
-6.8: 0.59 0.01 0.31 0.07 0.04 0.00 0.33 0.26
-6.6: 0.54 0.01 0.29 0.07 0.03 0.00 0.26 0.28
-6.4: 0.46 0.02 0.24 0.05 0.03 0.00 0.22 0.24
-6.2: 0.44 0.02 0.22 0.05 0.04 0.00 0.24 0.20
-6.0: 0.71 0.04 0.37 0.10 0.04 0.00 0.40 0.31
-5.8: 0.77 0.05 0.41 0.10 0.02 0.01 0.39 0.38
-5.6: 0.80 0.05 0.44 0.10 0.03 0.01 0.40 0.41
-5.4: 0.65 0.04 0.35 0.07 0.03 0.01 0.31 0.34
-5.2: 0.67 0.03 0.36 0.08 0.04 0.02 0.32 0.35
-5.0: 0.79 0.03 0.41 0.10 0.05 0.02 0.35 0.43
-4.8: 0.77 0.02 0.41 0.10 0.04 0.02 0.39 0.38
-4.6: 0.88 0.02 0.47 0.11 0.06 0.01 0.46 0.41
-4.4: 0.99 0.02 0.52 0.11 0.07 0.02 0.51 0.48
-4.2: 0.95 0.02 0.51 0.08 0.08 0.02 0.46 0.49
-4.0: 0.82 0.01 0.43 0.06 0.08 0.02 0.40 0.42
-3.8: 0.75 0.01 0.38 0.05 0.09 0.02 0.39 0.36
-3.6: 0.76 0.01 0.39 0.04 0.10 0.02 0.37 0.39
-3.4: 0.79 0.01 0.39 0.04 0.14 0.02 0.42 0.37
-3.2: 0.86 0.01 0.40 0.03 0.20 0.02 0.45 0.41
-3.0: 0.87 0.01 0.41 0.03 0.22 0.02 0.44 0.43
-2.8: 0.86 0.01 0.44 0.03 0.18 0.02 0.42 0.44
-2.6: 0.83 0.00 0.42 0.02 0.16 0.03 0.41 0.41
-2.4: 0.77 0.00 0.41 0.01 0.13 0.04 0.40 0.37
-2.2: 0.73 0.00 0.39 0.01 0.15 0.02 0.36 0.37
-2.0: 0.59 0.00 0.30 0.01 0.16 0.01 0.28 0.32
-1.8: 0.48 0.00 0.22 0.01 0.14 0.02 0.19 0.29
-1.6: 0.35 0.00 0.10 0.00 0.12 0.05 0.14 0.21
-1.4: 0.39 0.00 0.08 0.01 0.21 0.03 0.25 0.14
-1.2: 0.38 0.00 0.06 0.01 0.24 0.02 0.22 0.16
-1.0: 0.50 0.00 0.05 0.01 0.39 0.01 0.26 0.25
-0.8: 0.43 0.00 0.05 0.01 0.31 0.02 0.22 0.22
-0.6: 0.13 0.00 0.01 0.00 0.09 0.01 0.07 0.07
-0.4: 0.30 0.00 0.03 0.01 0.21 0.01 0.16 0.14
-0.2: 0.34 0.00 0.04 0.01 0.21 0.03 0.17 0.17
0.0: 0.26 0.00 0.03 0.01 0.15 0.03 0.12 0.14
0.2: 0.01 0.00 0.00 0.00 0.01 0.00 0.00 0.01
0.4: 0.09 0.00 0.02 0.01 0.05 0.00 0.00 0.09
0.6: 0.14 0.00 0.03 0.01 0.08 0.00 0.00 0.14
0.8: 0.07 0.00 0.01 0.00 0.01 0.02 0.03 0.04
1.0: 0.17 0.00 0.01 0.01 0.02 0.07 0.08 0.09
1.2: 0.01 0.00 0.00 0.00 0.00 0.01 0.01 0.01
1.6: 0.17 0.00 0.02 0.12 0.00 0.00 0.09 0.08
1.8: 0.41 0.00 0.06 0.27 0.01 0.00 0.20 0.20
2.0: 0.40 0.00 0.06 0.26 0.01 0.00 0.22 0.18
2.2: 0.85 0.01 0.14 0.57 0.01 0.00 0.43 0.41
2.4: 0.77 0.01 0.14 0.51 0.01 0.00 0.39 0.38
2.6: 0.25 0.00 0.05 0.16 0.00 0.00 0.10 0.16
2.8: 0.01 0.00 0.00 0.01 0.00 0.00 0.00 0.01
3.0: 0.13 0.00 0.02 0.08 0.00 0.00 0.07 0.06
3.2: 0.47 0.01 0.08 0.28 0.00 0.00 0.25 0.23
3.4: 0.78 0.01 0.14 0.46 0.01 0.00 0.40 0.38
3.6: 0.81 0.02 0.15 0.47 0.01 0.00 0.41 0.40
3.8: 0.68 0.01 0.14 0.38 0.00 0.00 0.33 0.34
4.0: 0.71 0.01 0.16 0.39 0.00 0.00 0.36 0.35
4.2: 0.57 0.01 0.13 0.30 0.00 0.00 0.27 0.30
4.4: 0.19 0.00 0.04 0.08 0.00 0.00 0.09 0.10
4.6: 0.11 0.00 0.02 0.01 0.00 0.00 0.06 0.05
4.8: 0.08 0.00 0.01 0.01 0.00 0.00 0.04 0.04
5.0: 0.11 0.00 0.01 0.00 0.00 0.00 0.06 0.05
5.2: 0.11 0.00 0.01 0.00 0.00 0.00 0.05 0.06
5.4: 0.09 0.00 0.01 0.00 0.00 0.00 0.05 0.04
5.6: 0.12 0.00 0.01 0.00 0.00 0.00 0.06 0.06
5.8: 0.12 0.00 0.01 0.00 0.00 0.00 0.06 0.06
6.0: 0.13 0.00 0.01 0.00 0.00 0.00 0.07 0.07
6.2: 0.15 0.00 0.01 0.00 0.00 0.00 0.08 0.07
6.4: 0.23 0.00 0.02 0.01 0.00 0.00 0.12 0.11
6.6: 0.28 0.00 0.03 0.01 0.01 0.00 0.14 0.14
6.8: 0.24 0.00 0.02 0.01 0.00 0.00 0.12 0.12
7.0: 0.24 0.00 0.02 0.00 0.00 0.00 0.12 0.12
7.2: 0.25 0.00 0.02 0.00 0.00 0.00 0.12 0.12
7.4: 0.22 0.00 0.02 0.00 0.00 0.00 0.11 0.11
7.6: 0.22 0.00 0.02 0.00 0.00 0.00 0.11 0.11
7.8: 0.23 0.00 0.02 0.00 0.00 0.00 0.12 0.12
8.0: 0.22 0.00 0.02 0.00 0.00 0.00 0.11 0.11

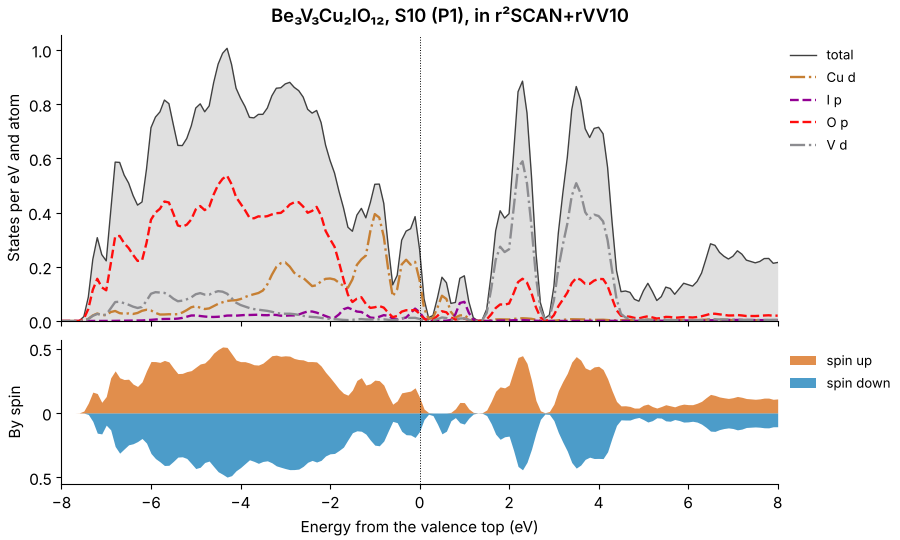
Density of states of S10, smeared by 0.1 eV. The gap on the k-mesh is 0.47 eV. The valence top has most weight on Cu d, and the conduction bottom on Cu d. No bands along a path were calculated for this cell of 42 atoms.

S11, an ordered state, has 42 atoms in the cell that was calculated.
Its relaxation, from the learned potential's structure, with the volume in Å³/atom, the pressure in GPa, the largest force in eV/Å and the energy in meV/atom above the last step's:
15.723 -0.44 0.407 +5.60
15.410 +0.26 0.398 +5.24
15.434 +0.24 0.308 +3.45
15.493 +0.11 0.276 +1.78
15.522 -0.07 0.292 +1.18
15.555 -0.52 0.502 +2.23
15.523 -0.19 0.226 +0.87
15.457 -0.11 0.526 +1.31
15.399 -0.01 0.217 +0.74
15.411 -0.02 0.159 +0.22
15.442 -0.12 0.161 +0.37
15.422 -0.04 0.108 +0.12
15.400 -0.02 0.082 +0.04
15.400 -0.06 0.052 +0.01
15.401 -0.05 0.041 0.00
15.388 -0.01 0.030 0.00
Relaxed:
P1; a 8.242, b 8.536, c 9.205, α 88.0, β 87.1, γ 89.3
Be 0.049 0.746 0.513
Be 0.924 0.286 0.505
Be 0.451 0.014 0.767
Be 0.231 0.446 0.028
Be 0.749 0.575 0.988
Be 0.527 0.005 0.251
V 0.552 0.248 0.016
V 0.426 0.775 0.001
V 0.953 0.534 0.262
V 0.731 0.955 0.523
V 0.247 0.079 0.492
V 0.029 0.495 0.751
Cu 0.339 0.304 0.764
Cu 0.743 0.764 0.758
Cu 0.248 0.776 0.272
Cu 0.244 0.274 0.266
I 0.556 0.478 0.645
I 0.450 0.559 0.372
O 0.387 0.110 0.346
O 0.637 0.921 0.371
O 0.102 0.422 0.170
O 0.825 0.602 0.140
O 0.109 0.227 0.444
O 0.870 0.805 0.572
O 0.171 0.899 0.486
O 0.813 0.131 0.514
O 0.167 0.412 0.871
O 0.879 0.607 0.845
O 0.328 0.106 0.655
O 0.599 0.928 0.679
O 0.353 0.888 0.869
O 0.515 0.157 0.859
O 0.945 0.350 0.665
O 0.118 0.618 0.626
O 0.314 0.614 0.028
O 0.667 0.408 0.977
O 0.359 0.309 0.084
O 0.625 0.726 0.945
O 0.048 0.688 0.345
O 0.862 0.419 0.391
O 0.626 0.122 0.141
O 0.420 0.878 0.166
Be has 4 O at 1.59–1.69 Å; V has 4 O at 1.65–1.78 Å; Cu has 3 to 5 I/O at 1.89–3.14 Å (uncounted ones from 2.32); V–Cu contacts of 2.62–2.66 Å; I–I contacts of 2.76 Å.
By those neighbours, no two Be share an anion; no two V share an anion; the Cu polyhedra share corners with one another and form isolated groups. All the bonds between cations and anions together form a three-dimensional network.

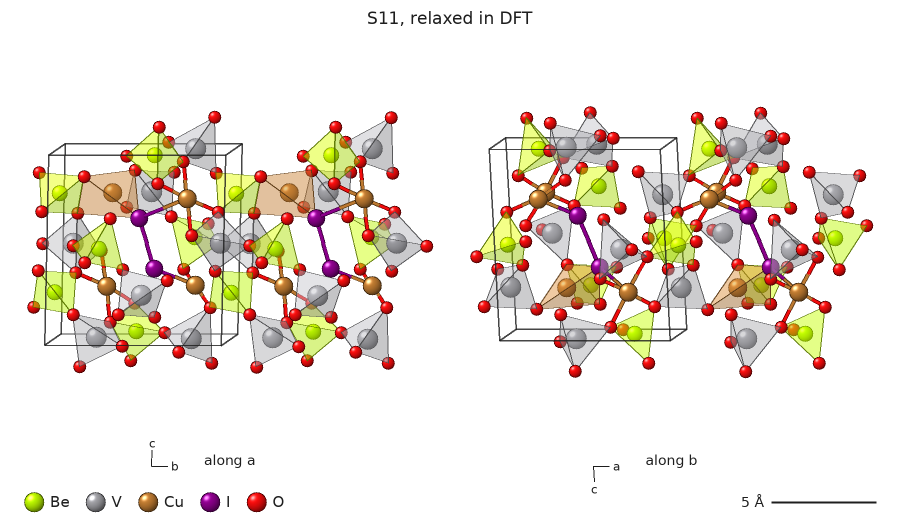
S11, relaxed in DFT, seen along a (left) and along b (right), with its conventional cell outlined. Polyhedra are drawn round Be, V and Cu where four to nine neighbours enclose it.

Volume 15.39 Å³/atom. Energy +21.7 meV/atom above DFT's lowest, where the learned potential had +9.5 above its own lowest of these.
On the final k-mesh, 3×3×3, the largest force is 0.029 eV/Å.
The gap is 0.47 eV, and the smallest direct one 0.48 eV.
The valence top lies at k = (0.000, 0.000, 0.000) in the calculated cell's axes in the down spin, and is 70% Cu d, 14% I p and 11% O p. Its inverse masses along x, y and z are 0.24, 0.07 and 0.02 per electron mass.
The conduction bottom lies at k = (-0.333, 0.333, 0.333) in the calculated cell's axes in the down spin, and is 63% Cu d, 23% O p and 10% V d. Its inverse masses along x, y and z are 0.09, 0.00 and 0.13 per electron mass.
The net moment's size is 2.00 μB for the 42 atoms, with O 0.00 to 0.09 and Cu 0.00 to 0.61 in the atoms' spheres.
The relaxation and the bands in r²SCAN+rVV10 took 15577 s on 16 CPU cores (AMD EPYC).
The density of states per eV and atom, smeared by 0.1 eV, against the energy in eV from the valence top. An orbital's share counts only what lies in the atoms' spheres. Energies with no states are left out. Columns: total, Be p, O p, V d, Cu d, I p, up, down.
-7.4: 0.09 0.00 0.05 0.01 0.01 0.00 0.08 0.01
-7.2: 0.31 0.01 0.15 0.03 0.03 0.00 0.15 0.16
-7.0: 0.22 0.00 0.11 0.02 0.02 0.00 0.13 0.09
-6.8: 0.58 0.01 0.31 0.07 0.04 0.00 0.32 0.26
-6.6: 0.54 0.01 0.29 0.07 0.03 0.00 0.26 0.28
-6.4: 0.47 0.02 0.24 0.05 0.03 0.00 0.23 0.24
-6.2: 0.44 0.02 0.23 0.05 0.04 0.00 0.25 0.20
-6.0: 0.72 0.04 0.38 0.10 0.04 0.00 0.40 0.32
-5.8: 0.78 0.05 0.42 0.11 0.02 0.01 0.39 0.38
-5.6: 0.80 0.05 0.44 0.10 0.03 0.01 0.39 0.40
-5.4: 0.64 0.04 0.35 0.07 0.03 0.01 0.30 0.34
-5.2: 0.68 0.03 0.36 0.08 0.04 0.02 0.32 0.35
-5.0: 0.79 0.03 0.41 0.10 0.05 0.02 0.36 0.43
-4.8: 0.77 0.02 0.41 0.10 0.04 0.02 0.39 0.38
-4.6: 0.89 0.02 0.47 0.11 0.06 0.01 0.47 0.42
-4.4: 0.99 0.02 0.52 0.11 0.07 0.02 0.51 0.47
-4.2: 0.94 0.02 0.50 0.08 0.08 0.02 0.46 0.48
-4.0: 0.82 0.01 0.43 0.06 0.08 0.02 0.40 0.42
-3.8: 0.76 0.01 0.38 0.05 0.09 0.02 0.39 0.36
-3.6: 0.76 0.01 0.39 0.04 0.10 0.02 0.37 0.39
-3.4: 0.79 0.01 0.39 0.04 0.14 0.02 0.42 0.37
-3.2: 0.86 0.01 0.40 0.03 0.20 0.02 0.45 0.41
-3.0: 0.88 0.01 0.41 0.03 0.22 0.02 0.45 0.43
-2.8: 0.86 0.01 0.44 0.03 0.18 0.02 0.42 0.44
-2.6: 0.83 0.00 0.42 0.02 0.16 0.03 0.41 0.41
-2.4: 0.77 0.00 0.41 0.01 0.13 0.03 0.40 0.37
-2.2: 0.73 0.00 0.39 0.01 0.15 0.02 0.36 0.37
-2.0: 0.59 0.00 0.30 0.01 0.16 0.01 0.27 0.31
-1.8: 0.48 0.00 0.22 0.01 0.14 0.03 0.19 0.29
-1.6: 0.35 0.00 0.10 0.00 0.13 0.05 0.14 0.21
-1.4: 0.39 0.00 0.08 0.01 0.21 0.03 0.26 0.13
-1.2: 0.39 0.00 0.06 0.01 0.24 0.02 0.22 0.17
-1.0: 0.51 0.00 0.05 0.01 0.39 0.01 0.26 0.25
-0.8: 0.44 0.00 0.05 0.01 0.31 0.02 0.22 0.22
-0.6: 0.11 0.00 0.01 0.00 0.07 0.01 0.06 0.05
-0.4: 0.30 0.00 0.04 0.01 0.21 0.01 0.16 0.14
-0.2: 0.35 0.00 0.04 0.01 0.21 0.03 0.17 0.17
0.0: 0.25 0.00 0.03 0.01 0.14 0.03 0.12 0.14
0.2: 0.01 0.00 0.00 0.00 0.01 0.00 0.00 0.01
0.4: 0.09 0.00 0.02 0.01 0.05 0.00 0.00 0.09
0.6: 0.14 0.00 0.03 0.01 0.08 0.00 0.00 0.14
0.8: 0.07 0.00 0.01 0.00 0.01 0.02 0.03 0.03
1.0: 0.17 0.00 0.01 0.01 0.02 0.07 0.08 0.09
1.2: 0.01 0.00 0.00 0.00 0.00 0.01 0.01 0.01
1.6: 0.18 0.00 0.03 0.12 0.00 0.00 0.09 0.09
1.8: 0.41 0.00 0.06 0.27 0.01 0.00 0.20 0.20
2.0: 0.41 0.00 0.07 0.27 0.01 0.00 0.22 0.18
2.2: 0.85 0.01 0.14 0.57 0.01 0.00 0.43 0.42
2.4: 0.76 0.01 0.14 0.50 0.01 0.00 0.38 0.38
2.6: 0.24 0.00 0.05 0.16 0.00 0.00 0.09 0.15
2.8: 0.01 0.00 0.00 0.01 0.00 0.00 0.00 0.01
3.0: 0.13 0.00 0.02 0.08 0.00 0.00 0.07 0.06
3.2: 0.48 0.01 0.08 0.29 0.00 0.00 0.25 0.23
3.4: 0.79 0.01 0.14 0.47 0.01 0.00 0.40 0.39
3.6: 0.81 0.02 0.15 0.47 0.01 0.00 0.41 0.40
3.8: 0.67 0.01 0.14 0.38 0.00 0.00 0.33 0.34
4.0: 0.72 0.01 0.16 0.39 0.00 0.00 0.36 0.35
4.2: 0.56 0.01 0.13 0.29 0.00 0.00 0.26 0.30
4.4: 0.18 0.00 0.04 0.08 0.00 0.00 0.09 0.09
4.6: 0.11 0.00 0.02 0.01 0.00 0.00 0.06 0.06
4.8: 0.08 0.00 0.01 0.01 0.00 0.00 0.04 0.04
5.0: 0.11 0.00 0.01 0.00 0.00 0.00 0.06 0.05
5.2: 0.11 0.00 0.01 0.00 0.00 0.00 0.05 0.06
5.4: 0.09 0.00 0.01 0.00 0.00 0.00 0.05 0.04
5.6: 0.12 0.00 0.01 0.00 0.00 0.00 0.06 0.06
5.8: 0.12 0.00 0.01 0.00 0.00 0.00 0.06 0.06
6.0: 0.14 0.00 0.01 0.00 0.00 0.00 0.07 0.07
6.2: 0.14 0.00 0.01 0.00 0.00 0.00 0.07 0.07
6.4: 0.23 0.00 0.02 0.01 0.00 0.00 0.12 0.11
6.6: 0.28 0.00 0.03 0.01 0.01 0.00 0.14 0.14
6.8: 0.24 0.00 0.02 0.01 0.00 0.00 0.12 0.12
7.0: 0.24 0.00 0.02 0.00 0.00 0.00 0.12 0.12
7.2: 0.25 0.00 0.02 0.00 0.00 0.00 0.12 0.13
7.4: 0.22 0.00 0.02 0.00 0.00 0.00 0.11 0.11
7.6: 0.22 0.00 0.02 0.00 0.00 0.00 0.11 0.11
7.8: 0.23 0.00 0.02 0.00 0.00 0.00 0.12 0.11
8.0: 0.22 0.00 0.02 0.00 0.00 0.00 0.11 0.11

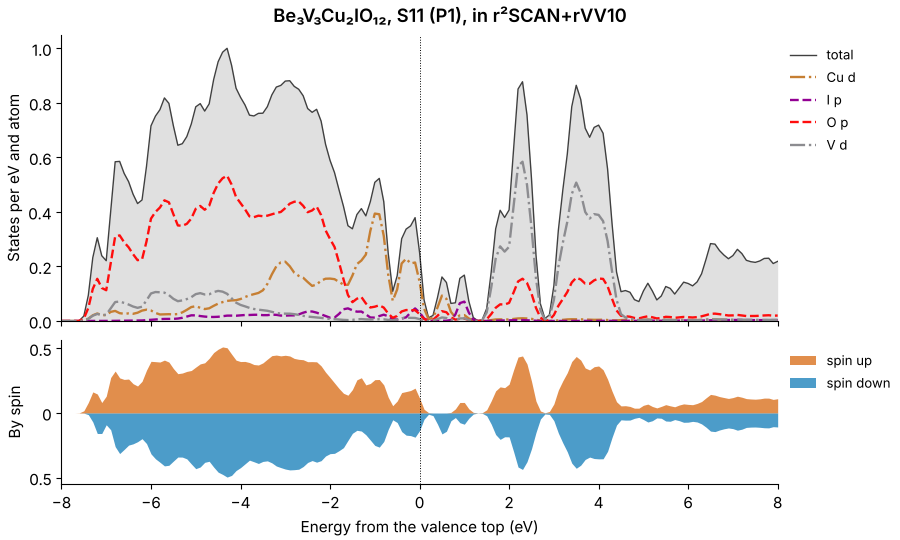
Density of states of S11, smeared by 0.1 eV. The gap on the k-mesh is 0.47 eV. The valence top has most weight on Cu d, and the conduction bottom on Cu d. No bands along a path were calculated for this cell of 42 atoms.

S12, an ordered state, has 42 atoms in the cell that was calculated.
Relaxed:
P1; a 8.305, b 8.667, c 9.134, α 88.5, β 87.8, γ 89.3
Be 0.245 0.074 0.486
Be 0.734 0.961 0.537
Be 0.025 0.501 0.754
Be 0.546 0.248 0.016
Be 0.429 0.782 0.011
Be 0.949 0.512 0.274
V 0.741 0.574 0.986
V 0.234 0.457 0.040
V 0.537 0.011 0.254
V 0.046 0.757 0.515
V 0.929 0.275 0.507
V 0.445 0.022 0.765
Cu 0.730 0.761 0.756
Cu 0.239 0.755 0.767
Cu 0.247 0.267 0.268
Cu 0.764 0.756 0.274
I 0.525 0.462 0.645
I 0.448 0.579 0.382
O 0.855 0.391 0.375
O 0.000 0.664 0.361
O 0.626 0.139 0.139
O 0.452 0.874 0.156
O 0.675 0.923 0.373
O 0.167 0.906 0.474
O 0.119 0.209 0.437
O 0.804 0.126 0.545
O 0.521 0.160 0.866
O 0.347 0.884 0.881
O 0.958 0.372 0.661
O 0.123 0.634 0.652
O 0.141 0.443 0.883
O 0.876 0.602 0.838
O 0.598 0.920 0.670
O 0.320 0.097 0.643
O 0.366 0.304 0.080
O 0.610 0.726 0.944
O 0.650 0.405 0.980
O 0.327 0.628 0.045
O 0.383 0.109 0.352
O 0.863 0.825 0.590
O 0.831 0.596 0.151
O 0.102 0.430 0.192
Be has 4 O at 1.55–1.68 Å; V has 4 O at 1.66–1.78 Å; Cu has 2 or 4 O at 1.82–1.98 Å; V–Cu contacts of 2.63 Å; I–I contacts of 2.69 Å.
By those neighbours, no two Be share an anion; no two V share an anion; no two Cu share an anion. All the bonds between cations and anions together form isolated groups and a three-dimensional network.
Volume 15.64 Å³/atom. Energy +26.4 meV/atom above DFT's lowest, where the learned potential had +9.5 above its own lowest of these.
On the final k-mesh, 3×3×3, the largest force is 0.028 eV/Å.
The gap is 0.44 eV, and direct to within 0.005 eV.
The valence top lies at k = (-0.333, 0.333, 0.333) in the calculated cell's axes in the down spin, and is 67% Cu d, 12% O p, 8% I p, 7% V d and 4% Cu s. Its inverse masses along x, y and z are 0.16, 0.02 and 0.06 per electron mass.
The conduction bottom lies at k = (0.000, 0.333, 0.333) in the calculated cell's axes in the down spin, and is 62% Cu d, 23% O p and 10% V d. Its inverse masses along x, y and z are 0.02, 0.00 and 0.09 per electron mass.
The net moment's size is 2.00 μB for the 42 atoms, with O 0.00 to 0.09 and Cu 0.01 to 0.61 in the atoms' spheres.
The relaxation and the bands in r²SCAN+rVV10 took 15951 s on 16 CPU cores (Intel(R) Xeon(R) Processor @ 2.80GHz).

S19, an ordered state, has 42 atoms in the cell that was calculated.
Relaxed:
P1; a 8.292, b 8.617, c 9.109, α 88.2, β 88.0, γ 88.3
Be 0.049 0.747 0.502
Be 0.928 0.279 0.501
Be 0.454 0.016 0.763
Be 0.240 0.456 0.040
Be 0.749 0.565 0.982
Be 0.540 0.008 0.246
V 0.556 0.250 0.018
V 0.434 0.774 0.999
V 0.949 0.530 0.263
V 0.736 0.957 0.526
V 0.250 0.069 0.485
V 0.038 0.493 0.753
Cu 0.343 0.304 0.762
Cu 0.747 0.760 0.755
Cu 0.250 0.755 0.727
Cu 0.243 0.266 0.262
I 0.549 0.485 0.635
I 0.446 0.555 0.360
O 0.384 0.095 0.336
O 0.648 0.925 0.369
O 0.107 0.423 0.172
O 0.818 0.592 0.136
O 0.106 0.209 0.435
O 0.877 0.810 0.578
O 0.179 0.889 0.506
O 0.813 0.133 0.526
O 0.181 0.421 0.875
O 0.884 0.600 0.843
O 0.338 0.112 0.646
O 0.602 0.927 0.679
O 0.350 0.881 0.851
O 0.509 0.149 0.865
O 0.964 0.348 0.661
O 0.127 0.621 0.626
O 0.323 0.621 0.053
O 0.669 0.402 0.961
O 0.368 0.317 0.089
O 0.623 0.710 0.931
O 0.026 0.683 0.346
O 0.864 0.409 0.389
O 0.637 0.137 0.149
O 0.459 0.888 0.139
Be has 4 O at 1.55–1.69 Å; V has 4 O at 1.66–1.78 Å; Cu has 2 or 4 I/O at 1.83–2.57 Å (uncounted ones from 2.37); V–Cu contacts of 2.61–2.65 Å; I–I contacts of 2.71 Å.
By those neighbours, no two Be share an anion; no two V share an anion; no two Cu share an anion. All the bonds between cations and anions together form isolated groups and a three-dimensional network.
Volume 15.47 Å³/atom. Energy +24.9 meV/atom above DFT's lowest, where the learned potential had +10.4 above its own lowest of these.
On the final k-mesh, 3×3×3, the largest force is 0.031 eV/Å.
The gap is 0.49 eV, and direct.
The valence top lies at k = (0.000, 0.000, 0.000) in the calculated cell's axes in the down spin, and is 70% Cu d, 14% I p and 12% O p. Its inverse masses along x, y and z are 0.22, 0.08 and 0.07 per electron mass.
The conduction bottom lies at k = (0.000, 0.000, 0.000) in the calculated cell's axes in the down spin, and is 62% Cu d, 23% O p and 12% V d. Its inverse masses along x, y and z are 0.20, 0.07 and 0.04 per electron mass.
The net moment's size is 2.00 μB for the 42 atoms, with O 0.00 to 0.09 and Cu 0.01 to 0.61 in the atoms' spheres.
The relaxation and the bands in r²SCAN+rVV10 took 16620 s on 16 CPU cores (AMD EPYC).

S2, an ordered state, has 42 atoms in the cell that was calculated.
Its relaxation, from the learned potential's structure, with the volume in Å³/atom, the pressure in GPa, the largest force in eV/Å and the energy in meV/atom above the last step's:
14.625 -0.43 0.254 +0.97
14.334 -0.08 0.259 +0.73
14.363 +0.07 0.105 +0.19
14.450 +0.01 0.071 +0.12
14.424 -0.08 0.034 0.00
Relaxed:
P1; a 8.084, b 8.185, c 9.164, α 88.1, β 89.5, γ 88.3
Be 0.902 0.737 0.510
Be 0.050 0.267 0.501
Be 0.519 0.992 0.248
Be 0.756 0.432 0.974
Be 0.216 0.592 0.997
Be 0.456 0.017 0.744
V 0.415 0.249 0.981
V 0.561 0.778 0.997
V 0.016 0.493 0.752
V 0.251 0.917 0.500
V 0.714 0.085 0.518
V 0.947 0.520 0.248
Cu 0.236 0.244 0.245
Cu 0.217 0.791 0.219
Cu 0.727 0.760 0.749
Cu 0.354 0.287 0.628
I 0.024 0.035 0.136
I 0.440 0.453 0.390
O 0.548 0.146 0.628
O 0.364 0.885 0.652
O 0.912 0.380 0.873
O 0.137 0.618 0.841
O 0.133 0.375 0.630
O 0.090 0.791 0.498
O 0.775 0.884 0.572
O 0.868 0.214 0.534
O 0.806 0.440 0.142
O 0.091 0.628 0.138
O 0.647 0.079 0.347
O 0.371 0.892 0.336
O 0.621 0.860 0.149
O 0.414 0.128 0.145
O 0.060 0.362 0.341
O 0.856 0.646 0.365
O 0.692 0.624 0.928
O 0.287 0.408 0.015
O 0.605 0.312 0.949
O 0.363 0.722 0.024
O 0.869 0.611 0.652
O 0.187 0.116 0.493
O 0.344 0.155 0.826
O 0.585 0.919 0.849
Be has 4 O at 1.57–1.69 Å; V has 4 O at 1.65–1.79 Å; Cu has 4 I/O at 1.88–2.79 Å (uncounted ones from 2.36); V–Cu contacts of 2.63 Å.
By those neighbours, no two Be share an anion; no two V share an anion; the Cu polyhedra share corners with one another and form isolated groups. All the bonds between cations and anions together form a three-dimensional network.

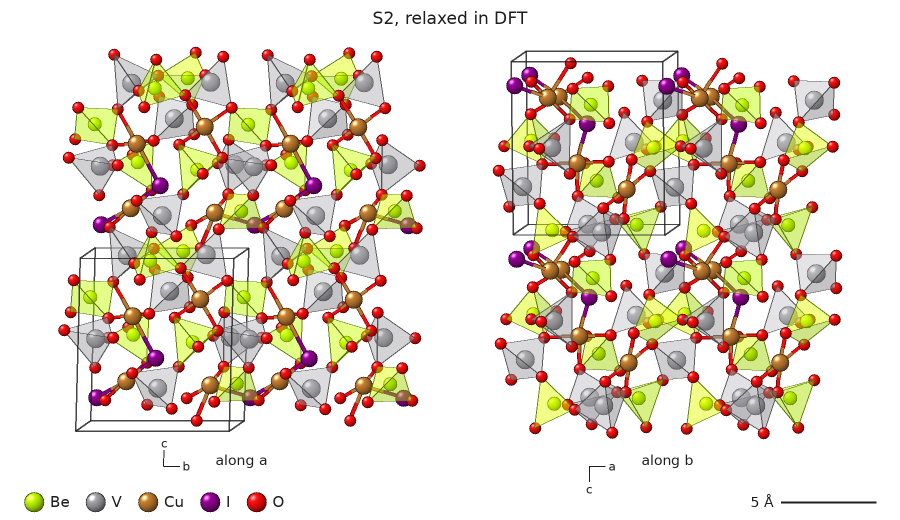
S2, relaxed in DFT, seen along a (left) and along b (right), with its conventional cell outlined. Polyhedra are drawn round Be and V.

Volume 14.42 Å³/atom. Energy +7.2 meV/atom above DFT's lowest, where the learned potential had +4.9 above its own lowest of these.
On the final k-mesh, 3×3×3, the largest force is 0.031 eV/Å.
The gap is 0.90 eV, and the smallest direct one 0.98 eV.
The valence top lies at k = (0.000, 0.000, 0.000) in the calculated cell's axes in the up spin, and is 40% I p, 35% Cu d, 19% O p and 4% V d. Its inverse masses along x, y and z are 0.01, 0.00 and 0.10 per electron mass.
The conduction bottom lies at k = (0.333, 0.333, 0.333) in the calculated cell's axes in the down spin, and is 59% Cu d, 16% O p, 15% I p and 6% V d. Its inverse masses along x, y and z are 0.06, 0.18 and 0.08 per electron mass.
The net moment's size is 4.00 μB for the 42 atoms, with O 0.00 to 0.10, Cu 0.50 to 0.60 and I 0.22 to 0.27 in the atoms' spheres.
The relaxation and the bands in r²SCAN+rVV10 took 7482 s on 16 CPU cores (AMD EPYC).
The density of states per eV and atom, smeared by 0.1 eV, against the energy in eV from the valence top. An orbital's share counts only what lies in the atoms' spheres. Energies with no states are left out. Columns: total, Be s, Be p, O p, V d, Cu d, I p, up, down.
-6.6: 0.11 0.01 0.00 0.06 0.01 0.01 0.00 0.08 0.03
-6.4: 0.16 0.01 0.00 0.08 0.02 0.02 0.00 0.07 0.09
-6.2: 0.50 0.03 0.01 0.26 0.06 0.04 0.00 0.35 0.15
-6.0: 0.72 0.05 0.01 0.38 0.08 0.05 0.00 0.38 0.34
-5.8: 0.56 0.03 0.01 0.29 0.06 0.03 0.00 0.24 0.32
-5.6: 0.39 0.01 0.01 0.20 0.04 0.03 0.00 0.19 0.20
-5.4: 0.50 0.01 0.03 0.26 0.07 0.03 0.00 0.29 0.22
-5.2: 0.82 0.01 0.05 0.44 0.11 0.04 0.00 0.44 0.38
-5.0: 0.79 0.01 0.05 0.42 0.10 0.04 0.00 0.40 0.39
-4.8: 0.70 0.01 0.04 0.38 0.08 0.04 0.00 0.34 0.36
-4.6: 0.67 0.01 0.03 0.36 0.08 0.05 0.00 0.30 0.37
-4.4: 0.68 0.00 0.03 0.36 0.09 0.05 0.00 0.36 0.32
-4.2: 0.81 0.00 0.03 0.43 0.10 0.06 0.01 0.42 0.39
-4.0: 0.91 0.00 0.02 0.47 0.11 0.08 0.01 0.46 0.45
-3.8: 0.92 0.00 0.02 0.48 0.10 0.08 0.01 0.46 0.46
-3.6: 0.82 0.00 0.01 0.43 0.08 0.08 0.01 0.40 0.42
-3.4: 0.80 0.00 0.01 0.41 0.07 0.09 0.01 0.42 0.38
-3.2: 0.90 0.00 0.01 0.45 0.06 0.12 0.02 0.47 0.43
-3.0: 0.83 0.00 0.01 0.42 0.05 0.13 0.01 0.42 0.41
-2.8: 0.74 0.00 0.01 0.37 0.04 0.13 0.01 0.39 0.36
-2.6: 0.80 0.00 0.01 0.37 0.04 0.19 0.01 0.43 0.37
-2.4: 0.89 0.00 0.01 0.35 0.03 0.28 0.03 0.47 0.42
-2.2: 1.00 0.00 0.01 0.39 0.03 0.34 0.03 0.53 0.47
-2.0: 1.00 0.00 0.01 0.44 0.02 0.32 0.02 0.54 0.47
-1.8: 0.93 0.00 0.01 0.41 0.02 0.30 0.02 0.47 0.46
-1.6: 0.90 0.00 0.00 0.36 0.01 0.35 0.01 0.38 0.51
-1.4: 0.90 0.00 0.00 0.37 0.01 0.36 0.01 0.38 0.51
-1.2: 0.72 0.00 0.00 0.33 0.01 0.24 0.01 0.34 0.38
-1.0: 0.61 0.00 0.00 0.29 0.01 0.20 0.01 0.27 0.34
-0.8: 0.41 0.00 0.00 0.14 0.01 0.13 0.04 0.25 0.16
-0.6: 0.27 0.00 0.00 0.07 0.01 0.08 0.05 0.16 0.12
-0.4: 0.50 0.00 0.00 0.10 0.01 0.15 0.11 0.24 0.25
-0.2: 0.40 0.00 0.00 0.06 0.01 0.07 0.14 0.22 0.18
0.0: 0.20 0.00 0.00 0.02 0.00 0.04 0.07 0.11 0.08
0.2: 0.01 0.00 0.00 0.00 0.00 0.00 0.00 0.01 0.00
0.8: 0.04 0.00 0.00 0.01 0.00 0.02 0.01 0.00 0.04
1.0: 0.14 0.00 0.00 0.02 0.01 0.07 0.02 0.00 0.14
1.2: 0.23 0.00 0.00 0.04 0.02 0.12 0.02 0.00 0.23
1.4: 0.06 0.00 0.00 0.01 0.00 0.03 0.00 0.00 0.06
2.2: 0.05 0.00 0.00 0.01 0.03 0.00 0.00 0.03 0.02
2.4: 0.21 0.00 0.00 0.03 0.14 0.00 0.00 0.10 0.10
2.6: 0.33 0.00 0.00 0.05 0.23 0.00 0.00 0.20 0.13
2.8: 0.80 0.00 0.01 0.13 0.54 0.01 0.00 0.43 0.37
3.0: 0.91 0.00 0.01 0.16 0.61 0.01 0.00 0.44 0.47
3.2: 0.49 0.00 0.00 0.10 0.32 0.01 0.00 0.21 0.28
3.4: 0.07 0.00 0.00 0.01 0.04 0.00 0.00 0.02 0.05
3.6: 0.05 0.00 0.00 0.01 0.03 0.00 0.00 0.03 0.02
3.8: 0.29 0.00 0.00 0.05 0.18 0.00 0.00 0.16 0.13
4.0: 0.57 0.00 0.01 0.10 0.34 0.00 0.00 0.30 0.27
4.2: 0.63 0.00 0.01 0.12 0.37 0.00 0.00 0.32 0.31
4.4: 0.79 0.01 0.01 0.15 0.45 0.00 0.00 0.40 0.39
4.6: 0.92 0.01 0.02 0.19 0.51 0.00 0.00 0.47 0.46
4.8: 0.71 0.00 0.01 0.16 0.39 0.00 0.00 0.33 0.38
5.0: 0.27 0.00 0.00 0.06 0.14 0.00 0.00 0.12 0.14
5.2: 0.08 0.00 0.00 0.02 0.03 0.00 0.00 0.04 0.04
5.4: 0.06 0.00 0.00 0.01 0.01 0.00 0.00 0.03 0.02
5.6: 0.10 0.00 0.00 0.01 0.01 0.00 0.00 0.05 0.05
5.8: 0.07 0.00 0.00 0.01 0.00 0.00 0.00 0.03 0.04
6.0: 0.11 0.00 0.00 0.01 0.00 0.00 0.00 0.07 0.04
6.2: 0.13 0.00 0.00 0.02 0.00 0.00 0.00 0.06 0.08
6.4: 0.11 0.00 0.00 0.02 0.00 0.00 0.00 0.08 0.04
6.6: 0.17 0.00 0.00 0.02 0.00 0.01 0.01 0.10 0.07
6.8: 0.18 0.00 0.00 0.02 0.00 0.01 0.01 0.07 0.11
7.0: 0.18 0.00 0.00 0.02 0.00 0.00 0.00 0.08 0.11
7.2: 0.13 0.00 0.00 0.01 0.00 0.00 0.00 0.06 0.06
7.4: 0.19 0.00 0.00 0.02 0.00 0.00 0.00 0.10 0.09
7.6: 0.19 0.00 0.00 0.02 0.00 0.00 0.00 0.09 0.09
7.8: 0.17 0.00 0.00 0.02 0.00 0.00 0.00 0.08 0.09
8.0: 0.19 0.00 0.00 0.02 0.00 0.00 0.00 0.10 0.08
8.2: 0.23 0.00 0.00 0.02 0.00 0.00 0.00 0.11 0.12
8.4: 0.22 0.00 0.00 0.02 0.00 0.00 0.00 0.11 0.11
8.6: 0.24 0.00 0.00 0.02 0.00 0.00 0.00 0.12 0.12
8.8: 0.27 0.00 0.00 0.02 0.01 0.00 0.00 0.15 0.13
9.0: 0.28 0.00 0.00 0.03 0.01 0.00 0.00 0.13 0.15

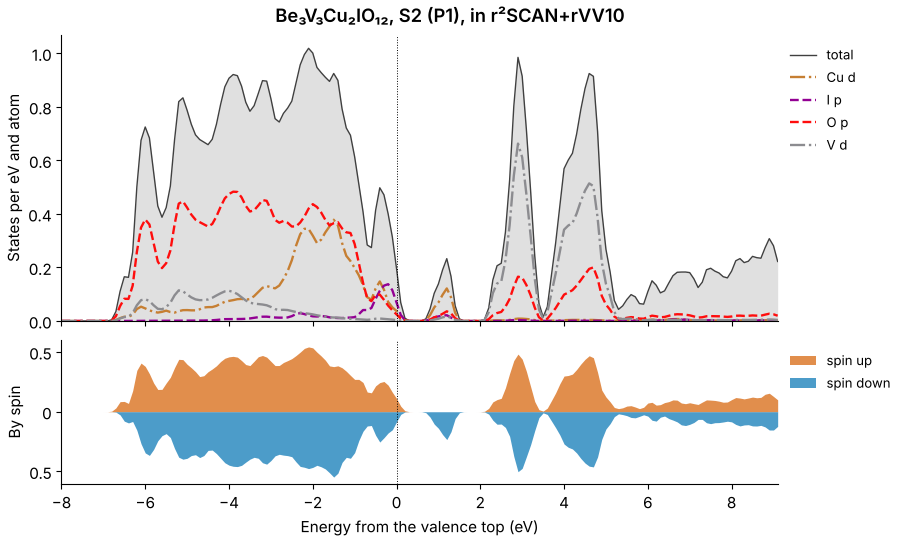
Density of states of S2, smeared by 0.1 eV. The gap on the k-mesh is 0.90 eV. The valence top has most weight on I p, and the conduction bottom on Cu d. No bands along a path were calculated for this cell of 42 atoms.

S3, an ordered state, has 42 atoms in the cell that was calculated.
Its relaxation, from the learned potential's structure, with the volume in Å³/atom, the pressure in GPa, the largest force in eV/Å and the energy in meV/atom above the last step's:
14.815 -0.45 0.272 +0.94
14.520 +0.03 0.295 +0.90
14.592 +0.22 0.067 +0.13
14.707 -0.16 0.077 +0.24
14.658 -0.11 0.047 +0.04
14.643 -0.08 0.079 +0.08
14.630 -0.06 0.017 0.00
Relaxed:
P1; a 8.113, b 8.351, c 9.093, α 88.3, β 87.9, γ 86.8
Be 0.259 0.929 0.476
Be 0.721 0.070 0.523
Be 0.945 0.509 0.253
Be 0.561 0.760 0.992
Be 0.425 0.235 0.011
Be 0.027 0.461 0.758
V 0.755 0.422 0.988
V 0.227 0.570 0.024
V 0.449 0.031 0.750
V 0.057 0.256 0.498
V 0.919 0.736 0.505
V 0.535 0.973 0.255
Cu 0.871 0.778 0.134
Cu 0.240 0.249 0.252
Cu 0.242 0.741 0.738
Cu 0.726 0.734 0.745
I 0.988 0.951 0.922
I 0.472 0.556 0.610
O 0.917 0.600 0.655
O 0.121 0.341 0.646
O 0.562 0.877 0.843
O 0.355 0.151 0.873
O 0.778 0.879 0.573
O 0.202 0.113 0.425
O 0.103 0.812 0.477
O 0.874 0.182 0.530
O 0.643 0.846 0.128
O 0.411 0.118 0.161
O 0.856 0.663 0.342
O 0.067 0.391 0.344
O 0.060 0.627 0.137
O 0.814 0.426 0.164
O 0.671 0.060 0.354
O 0.407 0.872 0.366
O 0.380 0.695 0.030
O 0.600 0.298 0.976
O 0.696 0.623 0.935
O 0.287 0.377 0.079
O 0.303 0.934 0.649
O 0.571 0.128 0.631
O 0.915 0.372 0.874
O 0.160 0.567 0.844
Be has 4 O at 1.56–1.71 Å; V has 4 O at 1.65–1.78 Å; Cu has 3 to 5 I/O at 1.86–2.93 Å (uncounted ones from 2.70); V–Cu contacts of 2.63–2.64 Å.
By those neighbours, no two Be share an anion; no two V share an anion; the Cu polyhedra share corners with one another and form isolated groups. All the bonds between cations and anions together form a three-dimensional network.

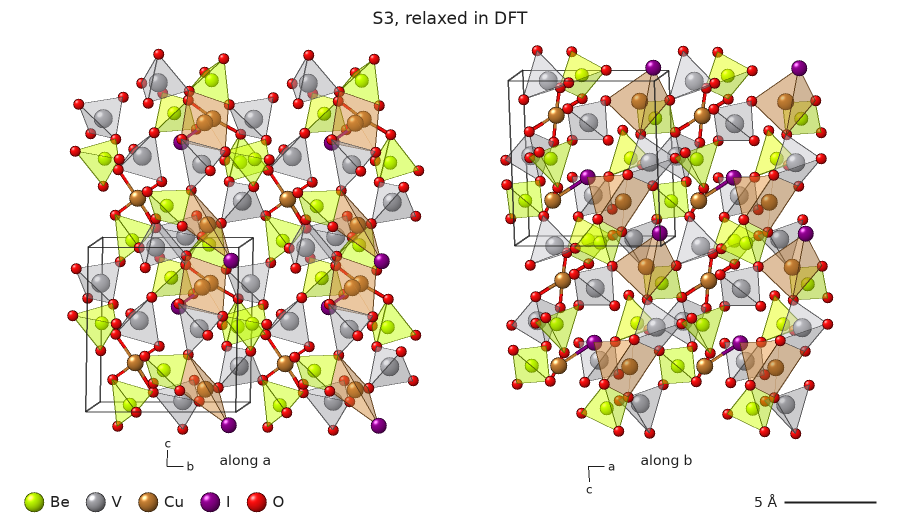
S3, relaxed in DFT, seen along a (left) and along b (right), with its conventional cell outlined. Polyhedra are drawn round Be, V and Cu where four to nine neighbours enclose it.

Volume 14.63 Å³/atom. Energy +10.8 meV/atom above DFT's lowest, where the learned potential had +7.5 above its own lowest of these.
On the final k-mesh, 3×3×3, the largest force is 0.018 eV/Å.
The gap is 0.48 eV, and direct to within 0.005 eV.
The valence top lies at k = (0.000, 0.000, 0.333) in the calculated cell's axes in the down spin, and is 55% I p, 29% Cu d and 11% O p. Its inverse masses along x, y and z are 0.11, 0.04 and 0.00 per electron mass.
The conduction bottom lies at k = (0.000, 0.333, 0.333) in the calculated cell's axes in the down spin, and is 57% Cu d, 14% V d, 14% O p and 11% I p. Its inverse masses along x, y and z are 0.17, 0.05 and 0.13 per electron mass.
The net moment's size is 4.00 μB for the 42 atoms, with O 0.00 to 0.10, V -0.02 to 0.06, Cu 0.46 to 0.63 and I 0.18 to 0.20 in the atoms' spheres.
The relaxation and the bands in r²SCAN+rVV10 took 9134 s on 16 CPU cores (AMD EPYC).
The density of states per eV and atom, smeared by 0.1 eV, against the energy in eV from the valence top. An orbital's share counts only what lies in the atoms' spheres. Energies with no states are left out. Columns: total, O p, V d, Cu d, I p, up, down.
-7.4: 0.01 0.00 0.00 0.00 0.00 0.00 0.00
-7.2: 0.11 0.05 0.01 0.01 0.00 0.09 0.02
-7.0: 0.18 0.09 0.02 0.02 0.00 0.08 0.10
-6.8: 0.42 0.21 0.04 0.04 0.00 0.27 0.15
-6.6: 0.54 0.28 0.06 0.04 0.00 0.31 0.23
-6.4: 0.57 0.30 0.06 0.04 0.00 0.27 0.29
-6.2: 0.45 0.24 0.05 0.03 0.00 0.19 0.26
-6.0: 0.43 0.22 0.05 0.04 0.00 0.26 0.17
-5.8: 0.62 0.32 0.08 0.05 0.00 0.34 0.28
-5.6: 0.79 0.42 0.11 0.05 0.00 0.43 0.36
-5.4: 0.76 0.41 0.10 0.04 0.00 0.37 0.38
-5.2: 0.66 0.36 0.08 0.04 0.00 0.31 0.35
-5.0: 0.70 0.39 0.08 0.05 0.00 0.32 0.39
-4.8: 0.75 0.41 0.09 0.05 0.00 0.39 0.36
-4.6: 0.76 0.41 0.09 0.06 0.00 0.34 0.41
-4.4: 0.79 0.42 0.09 0.07 0.00 0.41 0.38
-4.2: 0.87 0.47 0.09 0.08 0.00 0.47 0.41
-4.0: 0.88 0.47 0.08 0.09 0.01 0.45 0.43
-3.8: 0.80 0.42 0.07 0.09 0.01 0.36 0.44
-3.6: 0.70 0.37 0.05 0.09 0.01 0.34 0.36
-3.4: 0.75 0.38 0.05 0.12 0.01 0.39 0.36
-3.2: 0.85 0.39 0.05 0.19 0.01 0.50 0.34
-3.0: 0.99 0.43 0.05 0.28 0.02 0.55 0.44
-2.8: 1.03 0.40 0.04 0.37 0.02 0.57 0.46
-2.6: 0.93 0.39 0.03 0.31 0.02 0.46 0.47
-2.4: 0.84 0.34 0.02 0.29 0.02 0.38 0.46
-2.2: 0.82 0.33 0.02 0.30 0.02 0.41 0.41
-2.0: 0.94 0.40 0.02 0.35 0.01 0.51 0.44
-1.8: 0.92 0.40 0.01 0.34 0.01 0.39 0.53
-1.6: 0.78 0.34 0.01 0.29 0.01 0.32 0.46
-1.4: 0.48 0.25 0.01 0.13 0.01 0.20 0.28
-1.2: 0.41 0.16 0.01 0.14 0.03 0.17 0.24
-1.0: 0.28 0.09 0.01 0.07 0.05 0.23 0.05
-0.8: 0.30 0.05 0.00 0.04 0.11 0.18 0.12
-0.6: 0.15 0.02 0.00 0.02 0.06 0.05 0.10
-0.4: 0.16 0.02 0.00 0.03 0.06 0.15 0.01
-0.2: 0.28 0.02 0.00 0.04 0.11 0.18 0.10
0.0: 0.15 0.01 0.00 0.02 0.06 0.02 0.13
0.2: 0.01 0.00 0.00 0.00 0.00 0.00 0.01
0.4: 0.05 0.01 0.01 0.02 0.00 0.00 0.05
0.6: 0.17 0.03 0.01 0.09 0.01 0.00 0.17
0.8: 0.22 0.04 0.02 0.11 0.02 0.00 0.22
1.0: 0.04 0.01 0.00 0.02 0.00 0.00 0.04
1.6: 0.01 0.00 0.01 0.00 0.00 0.01 0.00
1.8: 0.14 0.02 0.10 0.00 0.00 0.11 0.03
2.0: 0.53 0.08 0.36 0.01 0.00 0.26 0.27
2.2: 0.49 0.09 0.33 0.01 0.00 0.23 0.27
2.4: 0.41 0.07 0.27 0.00 0.00 0.23 0.18
2.6: 0.62 0.11 0.41 0.01 0.00 0.30 0.32
2.8: 0.37 0.07 0.25 0.00 0.00 0.18 0.19
3.0: 0.27 0.05 0.18 0.00 0.00 0.11 0.16
3.2: 0.21 0.04 0.13 0.00 0.00 0.14 0.07
3.4: 0.38 0.07 0.23 0.00 0.00 0.18 0.20
3.6: 0.71 0.13 0.41 0.00 0.00 0.37 0.34
3.8: 0.76 0.15 0.44 0.00 0.00 0.37 0.39
4.0: 0.54 0.11 0.31 0.00 0.00 0.26 0.28
4.2: 0.43 0.09 0.24 0.00 0.00 0.21 0.22
4.4: 0.54 0.12 0.29 0.00 0.00 0.28 0.26
4.6: 0.52 0.12 0.28 0.00 0.00 0.25 0.27
4.8: 0.21 0.04 0.10 0.00 0.00 0.10 0.11
5.0: 0.07 0.01 0.01 0.00 0.00 0.04 0.03
5.2: 0.09 0.01 0.01 0.00 0.00 0.04 0.05
5.4: 0.05 0.01 0.00 0.00 0.00 0.02 0.03
5.6: 0.11 0.01 0.00 0.00 0.00 0.07 0.04
5.8: 0.14 0.02 0.00 0.01 0.00 0.06 0.08
6.0: 0.13 0.02 0.00 0.01 0.00 0.08 0.05
6.2: 0.16 0.02 0.00 0.01 0.00 0.08 0.08
6.4: 0.20 0.02 0.00 0.01 0.01 0.10 0.10
6.6: 0.19 0.02 0.00 0.00 0.01 0.10 0.10
6.8: 0.19 0.02 0.00 0.00 0.00 0.09 0.10
7.0: 0.12 0.01 0.00 0.00 0.00 0.06 0.06
7.2: 0.19 0.02 0.00 0.00 0.00 0.10 0.10
7.4: 0.17 0.02 0.00 0.00 0.00 0.08 0.09
7.6: 0.20 0.02 0.00 0.00 0.00 0.10 0.10
7.8: 0.21 0.02 0.00 0.00 0.00 0.10 0.11
8.0: 0.20 0.02 0.00 0.00 0.00 0.11 0.09
8.2: 0.28 0.03 0.01 0.00 0.00 0.14 0.14
8.4: 0.25 0.02 0.00 0.00 0.00 0.12 0.12
8.6: 0.23 0.02 0.00 0.00 0.00 0.11 0.12

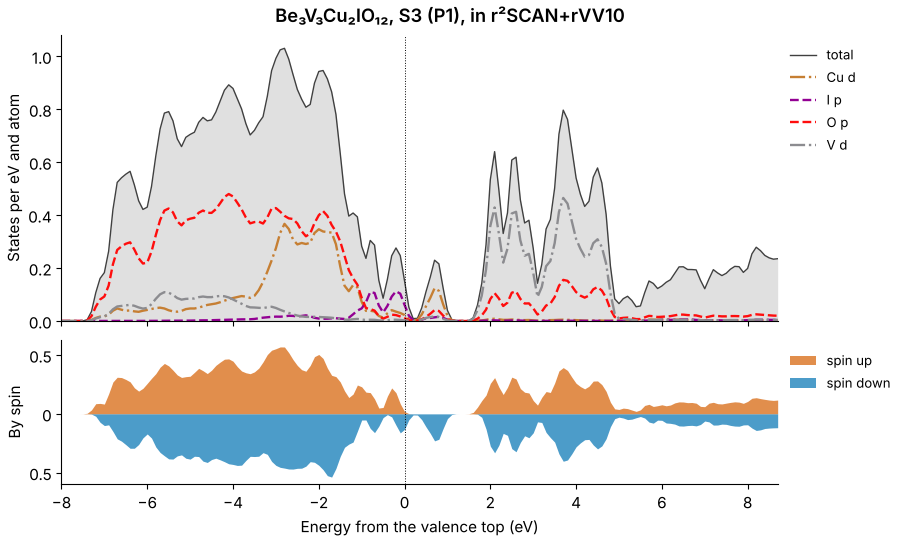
Density of states of S3, smeared by 0.1 eV. The gap on the k-mesh is 0.48 eV. The valence top has most weight on I p, and the conduction bottom on Cu d. No bands along a path were calculated for this cell of 42 atoms.

S4, an ordered state, has 42 atoms in the cell that was calculated.
Its relaxation, from the learned potential's structure, with the volume in Å³/atom, the pressure in GPa, the largest force in eV/Å and the energy in meV/atom above the last step's:
14.764 -0.42 0.267 +0.85
14.471 +0.03 0.266 +0.85
14.552 +0.09 0.096 +0.26
14.657 -0.06 0.085 +0.28
14.637 -0.07 0.051 +0.11
14.584 -0.03 0.040 0.00
Relaxed:
P1; a 8.052, b 8.365, c 9.103, α 87.8, β 89.5, γ 88.8
Be 0.901 0.753 0.513
Be 0.047 0.280 0.501
Be 0.538 0.985 0.243
Be 0.749 0.444 0.978
Be 0.221 0.564 0.028
Be 0.448 0.025 0.748
V 0.415 0.248 0.990
V 0.562 0.770 0.003
V 0.026 0.491 0.760
V 0.245 0.947 0.476
V 0.713 0.084 0.526
V 0.927 0.541 0.255
Cu 0.229 0.268 0.260
Cu 0.215 0.804 0.202
Cu 0.731 0.764 0.754
Cu 0.362 0.295 0.639
I 0.031 0.049 0.125
I 0.444 0.464 0.409
O 0.556 0.152 0.641
O 0.341 0.923 0.637
O 0.901 0.388 0.874
O 0.170 0.578 0.860
O 0.879 0.198 0.542
O 0.077 0.833 0.478
O 0.764 0.885 0.578
O 0.196 0.151 0.448
O 0.790 0.453 0.148
O 0.082 0.636 0.142
O 0.645 0.079 0.354
O 0.372 0.900 0.323
O 0.638 0.850 0.151
O 0.460 0.105 0.116
O 0.030 0.397 0.358
O 0.838 0.669 0.370
O 0.703 0.635 0.929
O 0.271 0.380 0.076
O 0.582 0.350 0.944
O 0.376 0.690 0.052
O 0.902 0.635 0.664
O 0.133 0.367 0.638
O 0.339 0.165 0.830
O 0.560 0.905 0.849
Be has 4 O at 1.56–1.68 Å; V has 4 O at 1.65–1.79 Å; Cu has 4 or 5 I/O at 1.88–2.80 Å (uncounted ones from 2.56); V–Cu contacts of 2.64 Å.
By those neighbours, no two Be share an anion; no two V share an anion; the Cu polyhedra share corners with one another and form isolated groups. All the bonds between cations and anions together form a three-dimensional network.

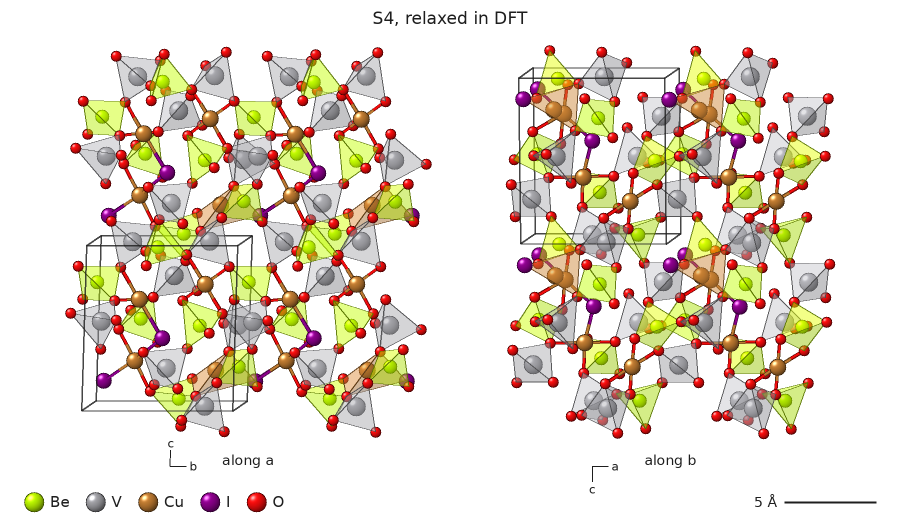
S4, relaxed in DFT, seen along a (left) and along b (right), with its conventional cell outlined. Polyhedra are drawn round Be, V and Cu where four to nine neighbours enclose it.

Volume 14.58 Å³/atom. Energy +10.9 meV/atom above DFT's lowest, where the learned potential had +7.9 above its own lowest of these.
On the final k-mesh, 3×3×3, the largest force is 0.039 eV/Å.
The gap is 0.85 eV, and the smallest direct one 0.87 eV.
The valence top lies at k = (0.000, 0.333, 0.000) in the calculated cell's axes in the down spin, and is 54% Cu d, 21% O p, 19% I p and 3% V d. Its inverse masses along x, y and z are 0.10, 0.03 and 0.02 per electron mass.
The conduction bottom lies at k = (-0.333, 0.333, 0.333) in the calculated cell's axes in the down spin, and is 61% Cu d, 14% O p, 14% I p and 6% V d. Its inverse masses along x, y and z are 0.05, 0.17 and 0.07 per electron mass.
The net moment's size is 4.00 μB for the 42 atoms, with O 0.00 to 0.10, Cu 0.53 to 0.60 and I 0.20 to 0.24 in the atoms' spheres.
The relaxation and the bands in r²SCAN+rVV10 took 11154 s on 16 CPU cores (AMD EPYC).
The density of states per eV and atom, smeared by 0.1 eV, against the energy in eV from the valence top. An orbital's share counts only what lies in the atoms' spheres. Energies with no states are left out. Columns: total, O p, V d, Cu d, I p, up, down.
-6.8: 0.09 0.04 0.01 0.01 0.00 0.08 0.01
-6.6: 0.14 0.07 0.01 0.01 0.00 0.04 0.10
-6.4: 0.18 0.09 0.02 0.02 0.00 0.14 0.04
-6.2: 0.65 0.34 0.08 0.05 0.00 0.39 0.27
-6.0: 0.66 0.35 0.08 0.04 0.00 0.32 0.34
-5.8: 0.48 0.25 0.05 0.04 0.00 0.22 0.26
-5.6: 0.42 0.21 0.05 0.04 0.00 0.23 0.19
-5.4: 0.58 0.31 0.08 0.03 0.00 0.32 0.26
-5.2: 0.79 0.43 0.11 0.04 0.00 0.41 0.39
-5.0: 0.79 0.43 0.10 0.05 0.00 0.40 0.39
-4.8: 0.71 0.38 0.08 0.05 0.00 0.36 0.35
-4.6: 0.73 0.39 0.09 0.06 0.00 0.35 0.37
-4.4: 0.72 0.39 0.10 0.05 0.00 0.34 0.38
-4.2: 0.79 0.42 0.10 0.06 0.00 0.41 0.38
-4.0: 0.84 0.45 0.10 0.07 0.01 0.42 0.42
-3.8: 0.87 0.46 0.09 0.08 0.01 0.43 0.43
-3.6: 0.85 0.45 0.08 0.08 0.01 0.42 0.43
-3.4: 0.84 0.43 0.06 0.10 0.01 0.43 0.41
-3.2: 0.81 0.40 0.05 0.12 0.01 0.41 0.40
-3.0: 0.82 0.40 0.05 0.14 0.01 0.45 0.37
-2.8: 0.76 0.37 0.05 0.14 0.01 0.39 0.37
-2.6: 0.78 0.35 0.04 0.21 0.02 0.42 0.36
-2.4: 0.94 0.36 0.03 0.32 0.03 0.51 0.43
-2.2: 1.00 0.41 0.03 0.34 0.02 0.53 0.47
-2.0: 0.97 0.44 0.02 0.29 0.02 0.50 0.47
-1.8: 0.99 0.41 0.02 0.36 0.02 0.50 0.49
-1.6: 0.90 0.36 0.01 0.35 0.01 0.38 0.53
-1.4: 0.78 0.33 0.01 0.30 0.01 0.36 0.43
-1.2: 0.70 0.33 0.01 0.23 0.01 0.32 0.38
-1.0: 0.56 0.26 0.01 0.18 0.01 0.21 0.35
-0.8: 0.28 0.10 0.00 0.08 0.03 0.14 0.14
-0.6: 0.34 0.10 0.01 0.11 0.05 0.25 0.09
-0.4: 0.46 0.09 0.01 0.10 0.13 0.29 0.17
-0.2: 0.42 0.05 0.01 0.08 0.15 0.24 0.17
0.0: 0.20 0.03 0.00 0.06 0.05 0.05 0.15
0.2: 0.01 0.00 0.00 0.00 0.00 0.00 0.01
0.8: 0.08 0.01 0.00 0.04 0.01 0.00 0.08
1.0: 0.19 0.02 0.01 0.10 0.02 0.00 0.19
1.2: 0.18 0.03 0.01 0.10 0.01 0.00 0.18
1.4: 0.02 0.01 0.00 0.01 0.00 0.00 0.02
2.0: 0.01 0.00 0.00 0.00 0.00 0.00 0.00
2.2: 0.16 0.02 0.11 0.00 0.00 0.09 0.08
2.4: 0.24 0.04 0.16 0.00 0.00 0.13 0.10
2.6: 0.54 0.09 0.36 0.01 0.00 0.30 0.24
2.8: 0.75 0.13 0.50 0.01 0.00 0.39 0.36
3.0: 0.63 0.11 0.42 0.01 0.00 0.27 0.35
3.2: 0.42 0.08 0.28 0.00 0.00 0.20 0.22
3.4: 0.11 0.02 0.07 0.00 0.00 0.04 0.07
3.6: 0.11 0.02 0.07 0.00 0.00 0.06 0.05
3.8: 0.44 0.08 0.27 0.00 0.00 0.24 0.20
4.0: 0.70 0.13 0.42 0.00 0.00 0.35 0.35
4.2: 0.66 0.13 0.38 0.00 0.00 0.34 0.32
4.4: 0.72 0.14 0.40 0.00 0.00 0.35 0.36
4.6: 0.70 0.15 0.39 0.00 0.00 0.34 0.35
4.8: 0.60 0.13 0.32 0.00 0.00 0.29 0.31
5.0: 0.35 0.08 0.19 0.00 0.00 0.16 0.19
5.2: 0.05 0.01 0.02 0.00 0.00 0.03 0.02
5.4: 0.06 0.01 0.01 0.00 0.00 0.03 0.03
5.6: 0.10 0.01 0.01 0.00 0.00 0.05 0.05
5.8: 0.07 0.01 0.00 0.00 0.00 0.04 0.04
6.0: 0.15 0.02 0.00 0.00 0.00 0.08 0.07
6.2: 0.08 0.01 0.00 0.00 0.00 0.04 0.05
6.4: 0.14 0.02 0.00 0.00 0.00 0.10 0.04
6.6: 0.23 0.03 0.00 0.01 0.01 0.12 0.11
6.8: 0.17 0.02 0.00 0.01 0.01 0.06 0.11
7.0: 0.12 0.01 0.00 0.00 0.00 0.06 0.06
7.2: 0.17 0.02 0.00 0.00 0.00 0.09 0.08
7.4: 0.21 0.02 0.00 0.00 0.00 0.11 0.11
7.6: 0.14 0.01 0.00 0.00 0.00 0.06 0.08
7.8: 0.20 0.02 0.00 0.00 0.00 0.11 0.09
8.0: 0.24 0.02 0.00 0.00 0.00 0.12 0.12
8.2: 0.23 0.02 0.00 0.00 0.00 0.11 0.12
8.4: 0.23 0.02 0.00 0.00 0.00 0.11 0.11
8.6: 0.25 0.02 0.00 0.00 0.00 0.13 0.12
8.8: 0.22 0.02 0.00 0.00 0.00 0.10 0.12

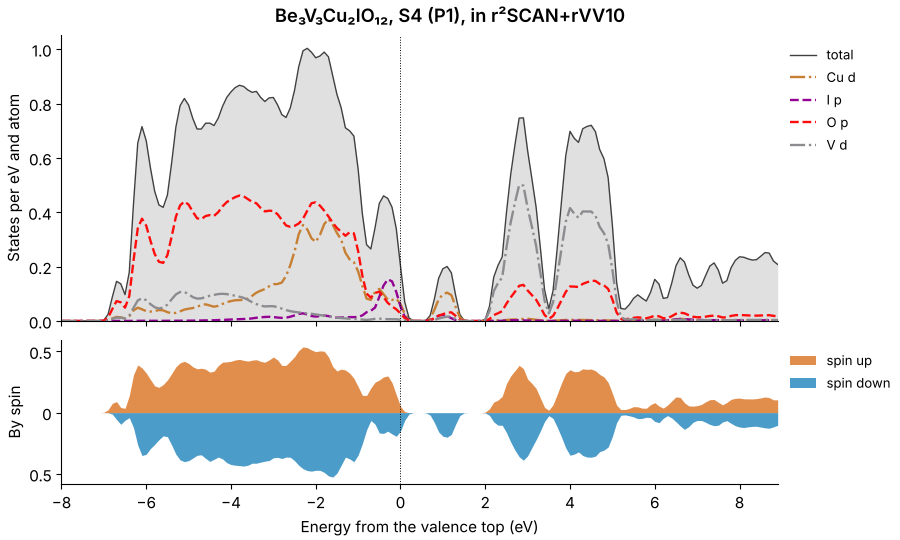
Density of states of S4, smeared by 0.1 eV. The gap on the k-mesh is 0.85 eV. The valence top has most weight on Cu d, and the conduction bottom on Cu d. No bands along a path were calculated for this cell of 42 atoms.

S5, an ordered state that relaxes into another polymorph, has 42 atoms in the cell that was calculated.
Its relaxation, from the learned potential's structure, with the volume in Å³/atom, the pressure in GPa, the largest force in eV/Å and the energy in meV/atom above the last step's:
14.784 -0.46 0.252 +5.67
14.490 -0.02 0.248 +5.76
14.569 +0.20 0.088 +4.98
14.597 +0.10 0.110 +5.01
14.636 -0.08 0.044 +4.78
14.635 -0.11 0.071 +4.73
14.603 -0.04 0.031 +4.66
14.547 +0.17 0.069 +4.62
14.565 0.00 0.103 +4.46
14.578 -0.03 0.188 +4.13
14.600 -0.21 0.271 +3.76
14.619 -0.39 0.337 +3.45
14.668 -0.59 0.332 +3.29
14.683 -0.68 0.278 +2.99
14.672 -0.55 0.295 +2.58
14.637 -0.41 0.329 +1.65
14.588 -0.54 0.295 +1.01
14.524 -0.29 0.397 +1.26
14.425 +0.39 0.349 +1.89
14.458 -0.04 0.307 +0.39
14.424 -0.08 0.169 +0.18
14.424 -0.10 0.168 +0.18
14.137 +0.27 0.196 +0.85
14.383 +0.04 0.117 +0.20
14.434 -0.08 0.053 +0.06
14.414 -0.06 0.050 +0.05
14.386 -0.05 0.031 0.00
Relaxed:
P1; a 8.079, b 8.174, c 9.158, α 88.1, β 89.5, γ 88.3
Be 0.900 0.744 0.514
Be 0.048 0.275 0.505
Be 0.516 0.000 0.251
Be 0.754 0.439 0.977
Be 0.214 0.601 0.000
Be 0.454 0.025 0.748
V 0.413 0.257 0.985
V 0.559 0.786 0.000
V 0.014 0.501 0.755
V 0.249 0.924 0.504
V 0.712 0.093 0.522
V 0.944 0.528 0.251
Cu 0.233 0.252 0.249
Cu 0.215 0.799 0.222
Cu 0.725 0.768 0.753
Cu 0.352 0.295 0.632
I 0.020 0.042 0.142
I 0.437 0.462 0.394
O 0.547 0.155 0.633
O 0.363 0.892 0.655
O 0.910 0.388 0.877
O 0.134 0.627 0.844
O 0.132 0.383 0.634
O 0.089 0.797 0.503
O 0.774 0.892 0.575
O 0.866 0.223 0.538
O 0.804 0.447 0.146
O 0.088 0.636 0.141
O 0.644 0.088 0.351
O 0.369 0.900 0.340
O 0.620 0.868 0.153
O 0.411 0.136 0.148
O 0.058 0.370 0.344
O 0.852 0.654 0.368
O 0.690 0.632 0.931
O 0.285 0.416 0.018
O 0.603 0.320 0.952
O 0.361 0.731 0.028
O 0.866 0.618 0.655
O 0.184 0.123 0.497
O 0.341 0.163 0.829
O 0.583 0.927 0.853
Be has 4 O at 1.57–1.69 Å; V has 4 O at 1.65–1.79 Å; Cu has 4 I/O at 1.87–2.79 Å (uncounted ones from 2.37); V–Cu contacts of 2.63 Å.
By those neighbours, no two Be share an anion; no two V share an anion; the Cu polyhedra share corners with one another and form isolated groups. All the bonds between cations and anions together form a three-dimensional network.

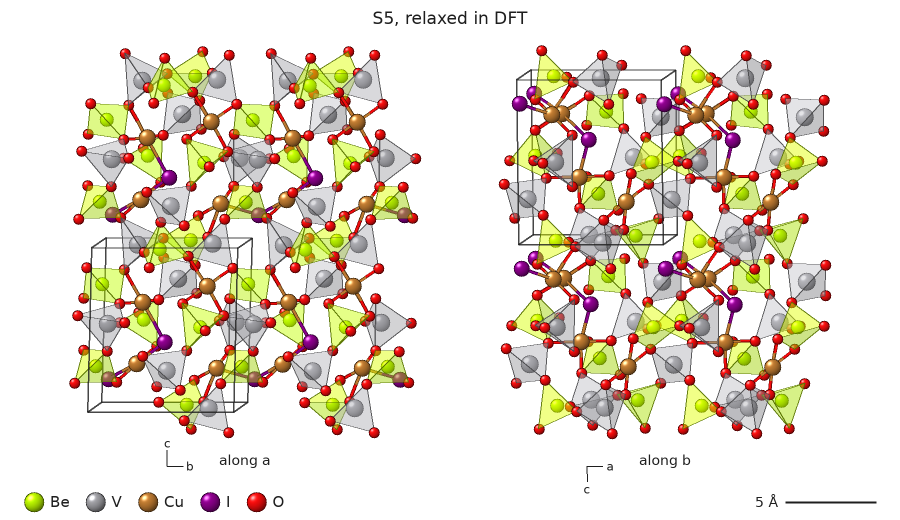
S5, relaxed in DFT, seen along a (left) and along b (right), with its conventional cell outlined. Polyhedra are drawn round Be and V.

Volume 14.39 Å³/atom. Energy +7.2 meV/atom above DFT's lowest, where the learned potential had +8.3 above its own lowest of these.
On the final k-mesh, 3×3×3, the largest force is 0.030 eV/Å.
The gap is 0.91 eV, and the smallest direct one 0.98 eV.
The valence top lies at k = (0.000, 0.000, 0.000) in the calculated cell's axes in the up spin, and is 40% I p, 35% Cu d, 19% O p and 4% V d. Its inverse masses along x, y and z are 0.00, 0.00 and 0.10 per electron mass.
The conduction bottom lies at k = (0.333, 0.333, 0.333) in the calculated cell's axes in the down spin, and is 59% Cu d, 16% O p, 15% I p and 6% V d. Its inverse masses along x, y and z are 0.07, 0.19 and 0.09 per electron mass.
The net moment's size is 4.00 μB for the 42 atoms, with O 0.00 to 0.10, Cu 0.50 to 0.60 and I 0.22 to 0.27 in the atoms' spheres.
The relaxation and the bands in r²SCAN+rVV10 took 11949 s on 16 CPU cores (Intel(R) Xeon(R) Processor @ 2.80GHz), not counting earlier runs of it.
The density of states per eV and atom, smeared by 0.1 eV, against the energy in eV from the valence top. An orbital's share counts only what lies in the atoms' spheres. Energies with no states are left out. Columns: total, Be s, Be p, O p, V d, Cu d, I p, up, down.
-6.6: 0.11 0.01 0.00 0.06 0.01 0.01 0.00 0.09 0.03
-6.4: 0.17 0.01 0.00 0.08 0.02 0.02 0.00 0.07 0.09
-6.2: 0.51 0.03 0.01 0.26 0.06 0.05 0.00 0.35 0.16
-6.0: 0.72 0.05 0.01 0.38 0.08 0.05 0.00 0.38 0.35
-5.8: 0.55 0.03 0.01 0.29 0.06 0.04 0.00 0.24 0.31
-5.6: 0.39 0.01 0.01 0.20 0.04 0.03 0.00 0.19 0.20
-5.4: 0.50 0.01 0.03 0.26 0.07 0.03 0.00 0.29 0.22
-5.2: 0.82 0.01 0.05 0.44 0.11 0.04 0.00 0.44 0.38
-5.0: 0.79 0.01 0.05 0.42 0.10 0.04 0.00 0.40 0.39
-4.8: 0.70 0.01 0.04 0.38 0.08 0.04 0.00 0.34 0.36
-4.6: 0.67 0.01 0.03 0.36 0.08 0.05 0.00 0.30 0.37
-4.4: 0.68 0.00 0.03 0.36 0.09 0.05 0.00 0.36 0.32
-4.2: 0.81 0.00 0.03 0.43 0.10 0.06 0.01 0.42 0.39
-4.0: 0.91 0.00 0.02 0.47 0.11 0.07 0.01 0.46 0.45
-3.8: 0.91 0.00 0.02 0.48 0.10 0.08 0.01 0.45 0.46
-3.6: 0.81 0.00 0.01 0.43 0.08 0.08 0.01 0.39 0.42
-3.4: 0.80 0.00 0.01 0.41 0.06 0.09 0.01 0.42 0.38
-3.2: 0.90 0.00 0.01 0.45 0.06 0.12 0.02 0.47 0.43
-3.0: 0.83 0.00 0.01 0.42 0.05 0.13 0.01 0.42 0.41
-2.8: 0.74 0.00 0.01 0.37 0.04 0.13 0.01 0.39 0.36
-2.6: 0.80 0.00 0.01 0.37 0.04 0.19 0.01 0.43 0.37
-2.4: 0.89 0.00 0.01 0.35 0.03 0.28 0.03 0.47 0.42
-2.2: 0.99 0.00 0.01 0.39 0.03 0.34 0.03 0.53 0.46
-2.0: 1.00 0.00 0.01 0.44 0.02 0.32 0.02 0.53 0.47
-1.8: 0.93 0.00 0.01 0.41 0.02 0.30 0.02 0.47 0.46
-1.6: 0.90 0.00 0.00 0.36 0.01 0.35 0.01 0.39 0.51
-1.4: 0.90 0.00 0.00 0.37 0.01 0.36 0.01 0.38 0.52
-1.2: 0.72 0.00 0.00 0.33 0.01 0.24 0.01 0.34 0.38
-1.0: 0.61 0.00 0.00 0.29 0.01 0.20 0.01 0.27 0.34
-0.8: 0.41 0.00 0.00 0.14 0.01 0.14 0.04 0.24 0.17
-0.6: 0.27 0.00 0.00 0.07 0.01 0.08 0.05 0.16 0.11
-0.4: 0.49 0.00 0.00 0.10 0.01 0.15 0.11 0.24 0.25
-0.2: 0.40 0.00 0.00 0.06 0.01 0.07 0.14 0.23 0.17
0.0: 0.20 0.00 0.00 0.03 0.00 0.04 0.07 0.11 0.09
0.2: 0.01 0.00 0.00 0.00 0.00 0.00 0.00 0.01 0.00
0.8: 0.04 0.00 0.00 0.01 0.00 0.02 0.01 0.00 0.04
1.0: 0.14 0.00 0.00 0.02 0.01 0.07 0.02 0.00 0.14
1.2: 0.24 0.00 0.00 0.04 0.02 0.12 0.02 0.00 0.24
1.4: 0.06 0.00 0.00 0.01 0.00 0.03 0.00 0.00 0.06
2.2: 0.05 0.00 0.00 0.01 0.03 0.00 0.00 0.03 0.02
2.4: 0.21 0.00 0.00 0.03 0.14 0.00 0.00 0.10 0.10
2.6: 0.33 0.00 0.00 0.05 0.22 0.00 0.00 0.20 0.13
2.8: 0.79 0.00 0.01 0.13 0.54 0.01 0.00 0.42 0.37
3.0: 0.92 0.00 0.01 0.16 0.62 0.01 0.00 0.44 0.48
3.2: 0.50 0.00 0.00 0.10 0.33 0.01 0.00 0.22 0.28
3.4: 0.07 0.00 0.00 0.01 0.04 0.00 0.00 0.02 0.05
3.6: 0.05 0.00 0.00 0.01 0.03 0.00 0.00 0.03 0.02
3.8: 0.29 0.00 0.00 0.05 0.17 0.00 0.00 0.16 0.13
4.0: 0.57 0.00 0.01 0.10 0.34 0.00 0.00 0.30 0.27
4.2: 0.63 0.00 0.01 0.12 0.37 0.00 0.00 0.32 0.31
4.4: 0.79 0.01 0.01 0.15 0.45 0.00 0.00 0.40 0.39
4.6: 0.92 0.01 0.02 0.19 0.51 0.00 0.00 0.47 0.45
4.8: 0.72 0.00 0.01 0.16 0.39 0.00 0.00 0.34 0.39
5.0: 0.27 0.00 0.00 0.06 0.14 0.00 0.00 0.12 0.14
5.2: 0.08 0.00 0.00 0.02 0.03 0.00 0.00 0.04 0.04
5.4: 0.05 0.00 0.00 0.01 0.01 0.00 0.00 0.03 0.02
5.6: 0.10 0.00 0.00 0.01 0.01 0.00 0.00 0.05 0.05
5.8: 0.07 0.00 0.00 0.01 0.00 0.00 0.00 0.03 0.04
6.0: 0.11 0.00 0.00 0.01 0.00 0.00 0.00 0.07 0.03
6.2: 0.14 0.00 0.00 0.02 0.00 0.00 0.00 0.06 0.08
6.4: 0.11 0.00 0.00 0.01 0.00 0.00 0.00 0.08 0.03
6.6: 0.17 0.00 0.00 0.02 0.00 0.01 0.01 0.11 0.07
6.8: 0.18 0.00 0.00 0.03 0.00 0.01 0.01 0.07 0.11
7.0: 0.18 0.00 0.00 0.02 0.00 0.00 0.00 0.08 0.11
7.2: 0.12 0.00 0.00 0.01 0.00 0.00 0.00 0.06 0.06
7.4: 0.19 0.00 0.00 0.02 0.00 0.00 0.00 0.10 0.09
7.6: 0.19 0.00 0.00 0.02 0.00 0.00 0.00 0.09 0.09
7.8: 0.17 0.00 0.00 0.02 0.00 0.00 0.00 0.08 0.09
8.0: 0.18 0.00 0.00 0.02 0.00 0.00 0.00 0.10 0.08
8.2: 0.23 0.00 0.00 0.02 0.00 0.00 0.00 0.12 0.12
8.4: 0.22 0.00 0.00 0.02 0.00 0.00 0.00 0.11 0.11
8.6: 0.24 0.00 0.00 0.02 0.00 0.00 0.00 0.12 0.12
8.8: 0.26 0.00 0.00 0.02 0.00 0.00 0.00 0.14 0.12
9.0: 0.28 0.00 0.00 0.03 0.01 0.00 0.00 0.13 0.15

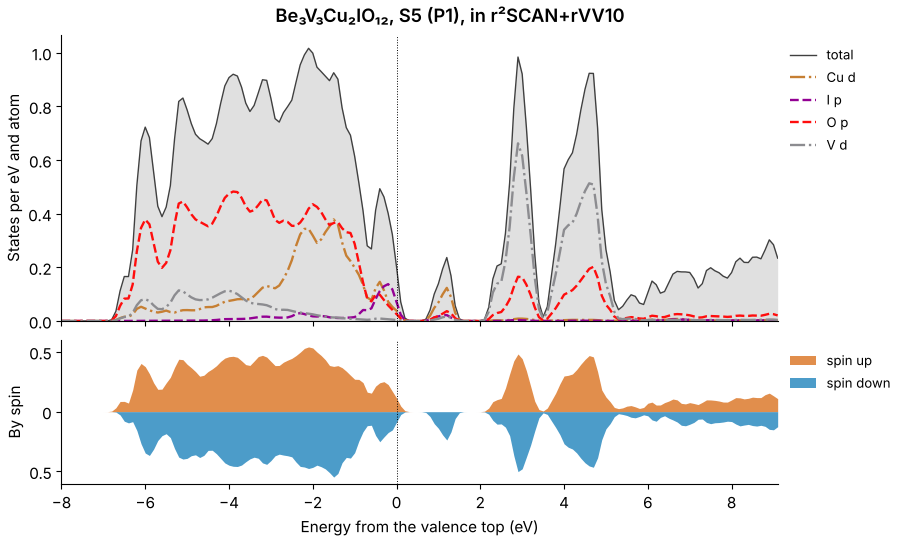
Density of states of S5, smeared by 0.1 eV. The gap on the k-mesh is 0.91 eV. The valence top has most weight on I p, and the conduction bottom on Cu d. No bands along a path were calculated for this cell of 42 atoms.

S6, an ordered state, has 42 atoms in the cell that was calculated.
Its relaxation, from the learned potential's structure, with the volume in Å³/atom, the pressure in GPa, the largest force in eV/Å and the energy in meV/atom above the last step's:
15.730 -0.46 0.445 +3.25
15.417 +0.01 0.430 +2.84
15.389 +0.08 0.320 +1.45
15.431 -0.01 0.145 +0.35
15.421 -0.03 0.121 +0.37
15.423 -0.06 0.073 +0.12
15.397 -0.09 0.093 +0.09
15.383 -0.01 0.045 +0.03
15.391 -0.07 0.042 +0.03
15.373 -0.11 0.025 0.00
Relaxed:
P1; a 8.319, b 8.455, c 9.196, α 92.1, β 92.6, γ 90.4
Be 0.953 0.247 0.504
Be 0.067 0.712 0.501
Be 0.534 0.973 0.758
Be 0.765 0.559 0.024
Be 0.249 0.420 0.982
Be 0.471 0.985 0.248
V 0.449 0.749 0.014
V 0.564 0.223 0.993
V 0.038 0.461 0.257
V 0.265 0.046 0.511
V 0.746 0.912 0.496
V 0.976 0.504 0.751
Cu 0.745 0.247 0.724
Cu 0.260 0.238 0.746
Cu 0.744 0.219 0.259
Cu 0.754 0.728 0.261
I 0.459 0.524 0.660
I 0.543 0.442 0.382
O 0.617 0.894 0.341
O 0.364 0.079 0.361
O 0.887 0.572 0.172
O 0.166 0.401 0.132
O 0.879 0.762 0.447
O 0.134 0.202 0.558
O 0.831 0.094 0.508
O 0.175 0.871 0.500
O 0.853 0.574 0.877
O 0.125 0.388 0.838
O 0.649 0.883 0.647
O 0.395 0.070 0.667
O 0.643 0.119 0.846
O 0.458 0.866 0.870
O 0.058 0.651 0.664
O 0.878 0.374 0.622
O 0.665 0.392 0.025
O 0.347 0.579 0.964
O 0.648 0.703 0.072
O 0.366 0.262 0.942
O 0.942 0.299 0.336
O 0.126 0.574 0.389
O 0.373 0.853 0.153
O 0.575 0.114 0.152
Be has 4 O at 1.56–1.70 Å; V has 4 O at 1.65–1.78 Å; Cu has 2 to 5 I/O at 1.83–3.07 Å (uncounted ones from 2.47); V–Cu contacts of 2.62–2.65 Å; I–I contacts of 2.75 Å.
By those neighbours, no two Be share an anion; no two V share an anion; no two Cu share an anion. All the bonds between cations and anions together form a three-dimensional network.

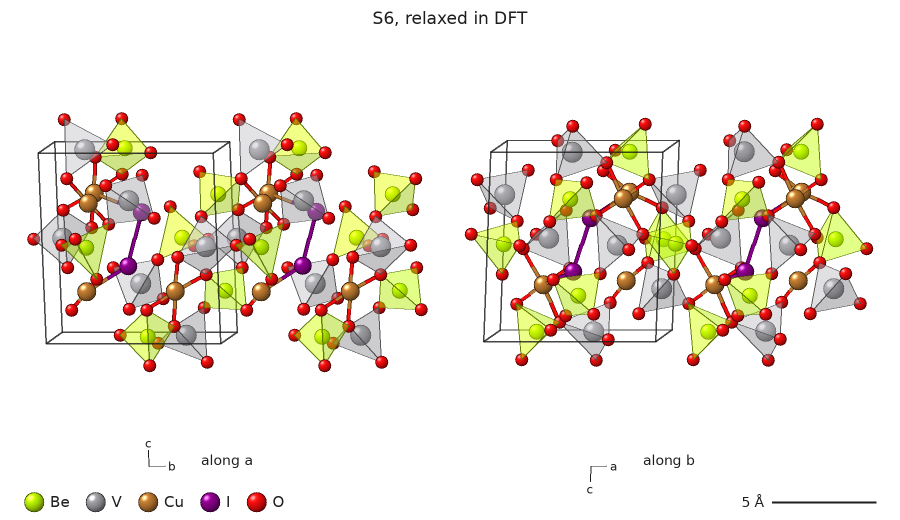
S6, relaxed in DFT, seen along a (left) and along b (right), with its conventional cell outlined. Polyhedra are drawn round Be and V.

Volume 15.37 Å³/atom. Energy +23.8 meV/atom above DFT's lowest, where the learned potential had +8.5 above its own lowest of these.
On the final k-mesh, 3×3×3, the largest force is 0.026 eV/Å.
The gap is 0.46 eV, and direct.
The valence top lies at k = (0.000, 0.000, 0.000) in the calculated cell's axes in the down spin, and is 63% Cu d, 14% O p, 13% I p, 6% Cu s and 3% V d. Its inverse masses along x, y and z are 0.09, 0.07 and 0.30 per electron mass.
The conduction bottom lies at k = (0.000, 0.000, 0.000) in the calculated cell's axes in the down spin, and is 61% Cu d, 23% O p and 11% V d. Its inverse masses along x, y and z are 0.16, 0.04 and 0.06 per electron mass.
The net moment's size is 2.00 μB for the 42 atoms, with O 0.00 to 0.09 and Cu 0.00 to 0.61 in the atoms' spheres.
The relaxation and the bands in r²SCAN+rVV10 took 9905 s on 16 CPU cores (AMD EPYC).
The density of states per eV and atom, smeared by 0.1 eV, against the energy in eV from the valence top. An orbital's share counts only what lies in the atoms' spheres. Energies with no states are left out. Columns: total, Be p, O p, V d, Cu d, I p, up, down.
-7.4: 0.03 0.00 0.02 0.00 0.00 0.00 0.03 0.00
-7.2: 0.29 0.01 0.15 0.03 0.03 0.00 0.18 0.11
-7.0: 0.22 0.00 0.11 0.02 0.02 0.00 0.09 0.13
-6.8: 0.50 0.01 0.27 0.06 0.03 0.00 0.31 0.19
-6.6: 0.62 0.02 0.33 0.07 0.03 0.00 0.30 0.32
-6.4: 0.48 0.01 0.25 0.05 0.03 0.00 0.23 0.25
-6.2: 0.46 0.02 0.23 0.05 0.05 0.00 0.26 0.20
-6.0: 0.68 0.04 0.36 0.09 0.04 0.00 0.37 0.30
-5.8: 0.84 0.05 0.46 0.12 0.03 0.00 0.42 0.43
-5.6: 0.75 0.05 0.42 0.10 0.03 0.00 0.39 0.37
-5.4: 0.71 0.04 0.39 0.09 0.02 0.00 0.34 0.36
-5.2: 0.60 0.03 0.33 0.07 0.03 0.00 0.28 0.32
-5.0: 0.68 0.03 0.36 0.08 0.05 0.01 0.30 0.38
-4.8: 0.76 0.02 0.40 0.09 0.04 0.03 0.37 0.39
-4.6: 0.80 0.02 0.43 0.10 0.05 0.01 0.42 0.38
-4.4: 0.93 0.02 0.50 0.10 0.06 0.01 0.50 0.44
-4.2: 0.95 0.02 0.52 0.09 0.07 0.01 0.46 0.49
-4.0: 0.85 0.01 0.46 0.07 0.07 0.02 0.41 0.44
-3.8: 0.75 0.01 0.40 0.06 0.07 0.02 0.36 0.39
-3.6: 0.77 0.01 0.40 0.05 0.09 0.02 0.39 0.38
-3.4: 0.75 0.01 0.37 0.04 0.14 0.02 0.41 0.34
-3.2: 0.81 0.01 0.37 0.03 0.19 0.02 0.45 0.36
-3.0: 0.94 0.01 0.43 0.03 0.23 0.02 0.46 0.48
-2.8: 0.85 0.01 0.42 0.02 0.18 0.02 0.41 0.44
-2.6: 0.75 0.01 0.39 0.02 0.13 0.03 0.34 0.41
-2.4: 0.69 0.00 0.35 0.01 0.12 0.04 0.34 0.35
-2.2: 0.65 0.00 0.36 0.01 0.11 0.02 0.34 0.31
-2.0: 0.65 0.00 0.36 0.01 0.12 0.02 0.35 0.30
-1.8: 0.61 0.00 0.32 0.01 0.14 0.03 0.28 0.33
-1.6: 0.46 0.00 0.17 0.00 0.14 0.05 0.15 0.30
-1.4: 0.33 0.00 0.08 0.01 0.15 0.03 0.17 0.15
-1.2: 0.29 0.00 0.05 0.00 0.20 0.01 0.19 0.10
-1.0: 0.54 0.00 0.05 0.01 0.41 0.02 0.31 0.23
-0.8: 0.80 0.00 0.06 0.01 0.57 0.07 0.40 0.40
-0.6: 0.46 0.00 0.05 0.01 0.31 0.04 0.22 0.24
-0.4: 0.20 0.00 0.02 0.01 0.13 0.01 0.10 0.11
-0.2: 0.23 0.00 0.02 0.01 0.13 0.02 0.11 0.11
0.0: 0.16 0.00 0.02 0.01 0.08 0.02 0.08 0.08
0.2: 0.01 0.00 0.00 0.00 0.01 0.00 0.00 0.01
0.4: 0.07 0.00 0.02 0.01 0.04 0.00 0.00 0.07
0.6: 0.11 0.00 0.03 0.01 0.06 0.00 0.00 0.11
0.8: 0.04 0.00 0.01 0.00 0.03 0.00 0.00 0.04
1.0: 0.04 0.00 0.00 0.00 0.00 0.02 0.02 0.02
1.2: 0.18 0.00 0.01 0.02 0.01 0.08 0.09 0.09
1.4: 0.03 0.00 0.00 0.00 0.00 0.01 0.01 0.02
1.6: 0.05 0.00 0.01 0.03 0.00 0.00 0.03 0.02
1.8: 0.53 0.00 0.08 0.35 0.01 0.01 0.28 0.25
2.0: 0.55 0.00 0.09 0.36 0.01 0.00 0.26 0.28
2.2: 0.61 0.01 0.10 0.41 0.01 0.00 0.32 0.29
2.4: 0.56 0.01 0.10 0.37 0.01 0.00 0.27 0.29
2.6: 0.39 0.00 0.07 0.26 0.00 0.00 0.20 0.19
2.8: 0.17 0.00 0.03 0.11 0.00 0.00 0.06 0.11
3.0: 0.15 0.00 0.02 0.09 0.00 0.00 0.08 0.06
3.2: 0.42 0.01 0.07 0.25 0.00 0.00 0.21 0.21
3.4: 0.72 0.01 0.13 0.42 0.01 0.00 0.36 0.35
3.6: 0.77 0.01 0.15 0.45 0.01 0.00 0.38 0.39
3.8: 0.56 0.01 0.11 0.32 0.00 0.00 0.29 0.28
4.0: 0.73 0.01 0.15 0.40 0.01 0.00 0.37 0.36
4.2: 0.61 0.01 0.13 0.33 0.01 0.00 0.29 0.32
4.4: 0.34 0.00 0.07 0.16 0.00 0.00 0.17 0.18
4.6: 0.18 0.00 0.03 0.04 0.01 0.00 0.09 0.09
4.8: 0.04 0.00 0.01 0.00 0.00 0.00 0.02 0.02
5.0: 0.05 0.00 0.01 0.00 0.00 0.00 0.03 0.02
5.2: 0.11 0.00 0.02 0.01 0.01 0.00 0.06 0.06
5.4: 0.12 0.00 0.02 0.00 0.01 0.00 0.06 0.06
5.6: 0.15 0.00 0.02 0.00 0.01 0.00 0.07 0.08
5.8: 0.16 0.00 0.02 0.00 0.01 0.00 0.08 0.08
6.0: 0.11 0.00 0.01 0.00 0.00 0.00 0.06 0.06
6.2: 0.13 0.00 0.01 0.00 0.00 0.00 0.07 0.06
6.4: 0.25 0.00 0.02 0.01 0.01 0.00 0.12 0.12
6.6: 0.26 0.00 0.02 0.01 0.00 0.00 0.13 0.13
6.8: 0.23 0.00 0.02 0.00 0.00 0.00 0.11 0.12
7.0: 0.19 0.00 0.02 0.00 0.00 0.00 0.10 0.10
7.2: 0.25 0.00 0.02 0.01 0.00 0.00 0.13 0.13
7.4: 0.25 0.00 0.02 0.00 0.00 0.00 0.12 0.12
7.6: 0.21 0.00 0.02 0.00 0.00 0.00 0.10 0.10
7.8: 0.27 0.00 0.02 0.01 0.00 0.00 0.14 0.13
8.0: 0.21 0.00 0.02 0.00 0.00 0.00 0.10 0.11

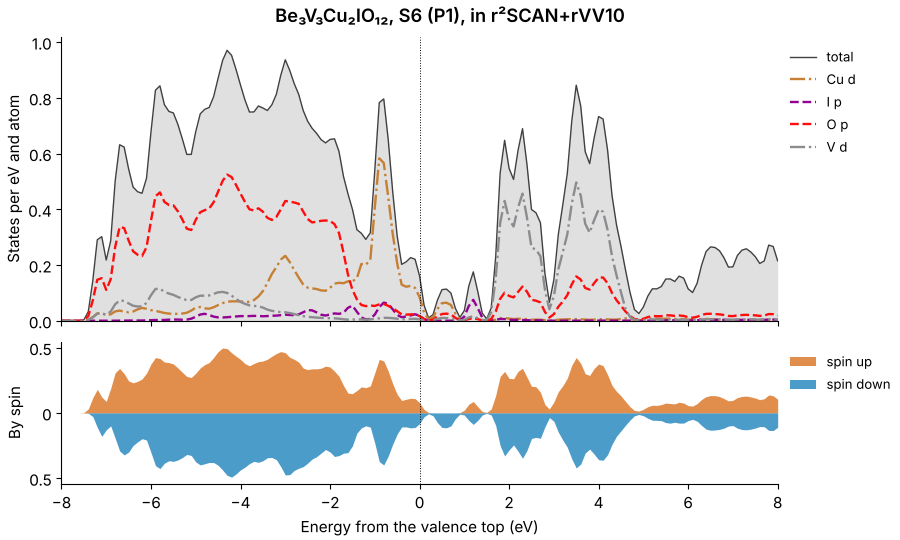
Density of states of S6, smeared by 0.1 eV. The gap on the k-mesh is 0.46 eV. The valence top has most weight on Cu d, and the conduction bottom on Cu d. No bands along a path were calculated for this cell of 42 atoms.

S7, an ordered state, has 42 atoms in the cell that was calculated.
Its relaxation, from the learned potential's structure, with the volume in Å³/atom, the pressure in GPa, the largest force in eV/Å and the energy in meV/atom above the last step's:
13.931 -0.45 0.232 +0.95
13.654 +0.34 0.251 +1.11
13.755 +0.14 0.145 +0.29
13.765 +0.12 0.103 +0.27
13.788 +0.02 0.051 +0.05
13.801 -0.10 0.042 +0.04
13.779 +0.01 0.021 0.00
Relaxed:
P1; a 7.897, b 7.982, c 9.189, α 91.4, β 90.4, γ 91.8
Be 0.252 0.116 0.517
Be 0.717 0.926 0.487
Be 0.991 0.508 0.746
Be 0.583 0.247 0.000
Be 0.407 0.785 0.980
Be 0.007 0.545 0.253
V 0.768 0.614 0.995
V 0.221 0.422 0.993
V 0.496 0.001 0.242
V 0.066 0.757 0.512
V 0.900 0.294 0.489
V 0.482 0.029 0.743
Cu 0.867 0.227 0.842
Cu 0.114 0.799 0.834
Cu 0.279 0.309 0.295
Cu 0.714 0.635 0.333
I 0.995 0.018 0.016
I 0.468 0.504 0.464
O 0.863 0.444 0.357
O 0.120 0.671 0.352
O 0.606 0.144 0.148
O 0.371 0.889 0.129
O 0.787 0.116 0.466
O 0.163 0.943 0.544
O 0.109 0.256 0.477
O 0.853 0.782 0.508
O 0.636 0.136 0.855
O 0.346 0.892 0.840
O 0.860 0.376 0.663
O 0.118 0.631 0.661
O 0.073 0.370 0.856
O 0.910 0.653 0.854
O 0.585 0.920 0.618
O 0.364 0.168 0.659
O 0.388 0.300 0.992
O 0.599 0.733 0.980
O 0.715 0.408 0.988
O 0.276 0.622 0.968
O 0.368 0.115 0.367
O 0.626 0.861 0.331
O 0.870 0.652 0.161
O 0.130 0.417 0.170
Be has 4 O at 1.56–1.68 Å; V has 4 O at 1.66–1.78 Å; Cu has 4 I/O at 1.86–2.60 Å (uncounted ones from 2.23).
By those neighbours, no two Be share an anion; no two V share an anion; the Cu polyhedra share corners with one another and form isolated groups. All the bonds between cations and anions together form a three-dimensional network.

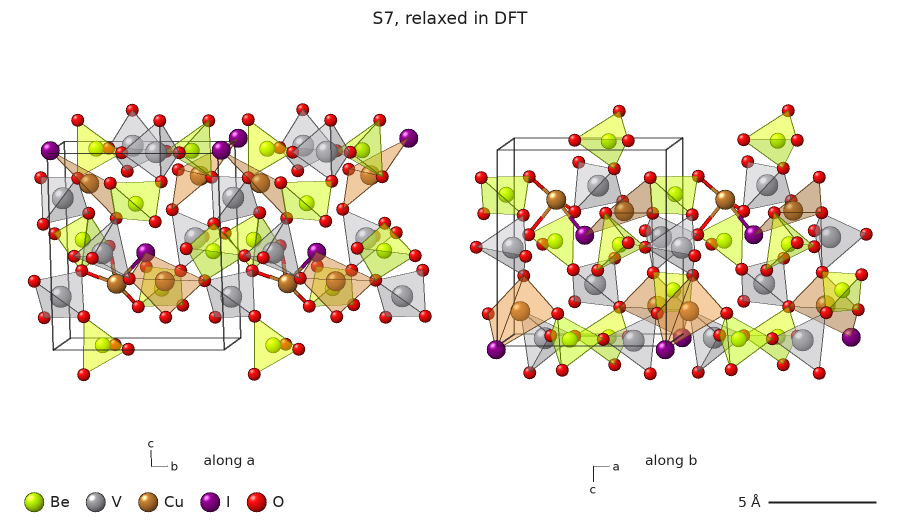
S7, relaxed in DFT, seen along a (left) and along b (right), with its conventional cell outlined. Polyhedra are drawn round Be, V and Cu where four to nine neighbours enclose it.

Volume 13.78 Å³/atom. Energy +9.5 meV/atom above DFT's lowest, where the learned potential had +8.9 above its own lowest of these.
On the final k-mesh, 3×3×3, the largest force is 0.023 eV/Å.
The gap is 0.64 eV, and direct.
The valence top lies at k = (0.000, 0.000, 0.333) in the calculated cell's axes in the down spin, and is 68% I p, 18% O p and 10% Cu d. Its inverse masses along x, y and z are 0.02, 0.10 and 0.02 per electron mass.
The conduction bottom lies at k = (0.000, 0.000, 0.333) in the calculated cell's axes in the down spin, and is 59% Cu d, 16% O p, 14% I p and 6% V d. Its inverse masses along x, y and z are 0.20, 0.02 and 0.01 per electron mass.
The net moment's size is 4.00 μB for the 42 atoms, with O 0.01 to 0.09, Cu 0.52 to 0.57 and I 0.23 to 0.25 in the atoms' spheres.
The relaxation and the bands in r²SCAN+rVV10 took 8632 s on 16 CPU cores (AMD EPYC).
The density of states per eV and atom, smeared by 0.1 eV, against the energy in eV from the valence top. An orbital's share counts only what lies in the atoms' spheres. Energies with no states are left out. Columns: total, Be s, O p, V d, Cu d, I p, up, down.
-6.4: 0.05 0.00 0.02 0.01 0.00 0.00 0.04 0.00
-6.2: 0.41 0.02 0.21 0.05 0.03 0.00 0.27 0.14
-6.0: 0.76 0.05 0.40 0.09 0.04 0.00 0.38 0.38
-5.8: 0.70 0.05 0.37 0.08 0.04 0.00 0.35 0.35
-5.6: 0.51 0.02 0.27 0.06 0.04 0.00 0.26 0.25
-5.4: 0.46 0.01 0.24 0.05 0.03 0.00 0.22 0.24
-5.2: 0.58 0.01 0.30 0.07 0.04 0.00 0.34 0.25
-5.0: 0.79 0.01 0.41 0.10 0.06 0.00 0.42 0.37
-4.8: 0.79 0.01 0.41 0.09 0.06 0.00 0.40 0.38
-4.6: 0.65 0.00 0.34 0.08 0.05 0.00 0.34 0.31
-4.4: 0.76 0.00 0.40 0.09 0.06 0.00 0.39 0.37
-4.2: 0.80 0.00 0.43 0.09 0.06 0.01 0.37 0.43
-4.0: 0.77 0.00 0.41 0.09 0.06 0.01 0.37 0.40
-3.8: 0.83 0.00 0.43 0.09 0.07 0.01 0.43 0.40
-3.6: 0.93 0.00 0.48 0.10 0.09 0.01 0.46 0.47
-3.4: 0.93 0.00 0.47 0.08 0.11 0.02 0.47 0.46
-3.2: 0.82 0.00 0.41 0.06 0.11 0.02 0.41 0.41
-3.0: 0.79 0.00 0.38 0.05 0.14 0.02 0.41 0.38
-2.8: 0.77 0.00 0.35 0.04 0.16 0.02 0.43 0.34
-2.6: 0.85 0.00 0.39 0.04 0.20 0.02 0.45 0.40
-2.4: 0.95 0.00 0.41 0.04 0.26 0.03 0.48 0.47
-2.2: 1.04 0.00 0.43 0.04 0.32 0.03 0.51 0.52
-2.0: 0.90 0.00 0.37 0.03 0.30 0.02 0.44 0.46
-1.8: 0.81 0.00 0.35 0.02 0.27 0.02 0.42 0.39
-1.6: 0.96 0.00 0.43 0.02 0.31 0.02 0.50 0.47
-1.4: 0.93 0.00 0.42 0.02 0.31 0.01 0.46 0.46
-1.2: 0.83 0.00 0.38 0.01 0.28 0.01 0.39 0.44
-1.0: 0.69 0.00 0.32 0.01 0.23 0.01 0.38 0.31
-0.8: 0.43 0.00 0.16 0.01 0.18 0.02 0.13 0.30
-0.6: 0.33 0.00 0.08 0.01 0.13 0.05 0.12 0.21
-0.4: 0.45 0.00 0.09 0.01 0.14 0.10 0.26 0.19
-0.2: 0.41 0.00 0.08 0.01 0.08 0.13 0.27 0.14
0.0: 0.16 0.00 0.02 0.00 0.02 0.06 0.06 0.10
0.2: 0.01 0.00 0.00 0.00 0.00 0.00 0.00 0.01
0.6: 0.08 0.00 0.01 0.00 0.04 0.01 0.00 0.08
0.8: 0.08 0.00 0.01 0.01 0.04 0.01 0.00 0.08
1.0: 0.14 0.00 0.02 0.01 0.08 0.01 0.00 0.14
1.2: 0.15 0.00 0.02 0.01 0.08 0.01 0.00 0.15
1.4: 0.02 0.00 0.00 0.00 0.01 0.00 0.00 0.02
2.4: 0.09 0.00 0.01 0.06 0.00 0.00 0.07 0.02
2.6: 0.38 0.00 0.06 0.26 0.00 0.00 0.20 0.19
2.8: 0.64 0.00 0.10 0.43 0.01 0.00 0.33 0.30
3.0: 0.76 0.00 0.13 0.51 0.01 0.00 0.37 0.39
3.2: 0.63 0.00 0.12 0.42 0.00 0.00 0.30 0.33
3.4: 0.33 0.00 0.06 0.22 0.00 0.00 0.15 0.18
3.6: 0.03 0.00 0.01 0.02 0.00 0.00 0.02 0.02
3.8: 0.24 0.00 0.04 0.15 0.00 0.00 0.15 0.10
4.0: 0.59 0.01 0.10 0.35 0.00 0.00 0.32 0.27
4.2: 0.69 0.01 0.13 0.40 0.01 0.00 0.35 0.35
4.4: 0.79 0.00 0.16 0.45 0.01 0.00 0.39 0.40
4.6: 0.68 0.00 0.14 0.38 0.00 0.00 0.32 0.36
4.8: 0.56 0.00 0.12 0.31 0.00 0.00 0.28 0.28
5.0: 0.50 0.00 0.11 0.27 0.00 0.00 0.24 0.26
5.2: 0.21 0.00 0.05 0.11 0.00 0.00 0.10 0.11
5.4: 0.05 0.00 0.01 0.01 0.00 0.00 0.03 0.02
5.6: 0.09 0.00 0.01 0.01 0.00 0.00 0.05 0.04
5.8: 0.12 0.00 0.02 0.01 0.00 0.00 0.06 0.05
6.0: 0.17 0.00 0.02 0.01 0.01 0.01 0.08 0.09
6.2: 0.05 0.00 0.01 0.00 0.00 0.00 0.01 0.04
6.4: 0.05 0.00 0.01 0.00 0.00 0.00 0.04 0.01
6.6: 0.19 0.00 0.02 0.01 0.01 0.01 0.11 0.08
6.8: 0.17 0.00 0.02 0.01 0.01 0.00 0.06 0.10
7.0: 0.07 0.00 0.01 0.00 0.00 0.00 0.02 0.05
7.2: 0.06 0.00 0.01 0.00 0.00 0.00 0.04 0.02
7.4: 0.19 0.00 0.02 0.00 0.00 0.00 0.11 0.08
7.6: 0.26 0.00 0.03 0.01 0.00 0.00 0.13 0.13
7.8: 0.24 0.00 0.02 0.00 0.00 0.00 0.11 0.12
8.0: 0.20 0.00 0.02 0.00 0.00 0.00 0.10 0.10
8.2: 0.20 0.00 0.02 0.00 0.00 0.00 0.10 0.10
8.4: 0.20 0.00 0.02 0.00 0.00 0.00 0.10 0.10
8.6: 0.20 0.00 0.02 0.00 0.00 0.00 0.10 0.10
8.8: 0.21 0.00 0.02 0.00 0.00 0.00 0.11 0.10
9.0: 0.26 0.00 0.02 0.01 0.00 0.00 0.13 0.13

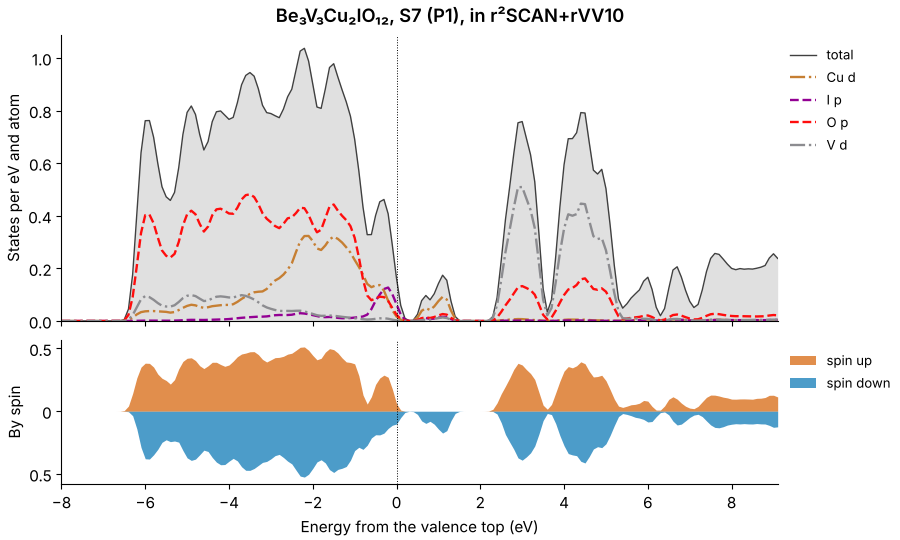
Density of states of S7, smeared by 0.1 eV. The gap on the k-mesh is 0.64 eV. The valence top has most weight on I p, and the conduction bottom on Cu d. No bands along a path were calculated for this cell of 42 atoms.

S9, an ordered state, has 42 atoms in the cell that was calculated.
Its relaxation, from the learned potential's structure, with the volume in Å³/atom, the pressure in GPa, the largest force in eV/Å and the energy in meV/atom above the last step's:
14.428 -0.43 0.241 +0.72
14.141 -0.01 0.217 +0.91
14.225 +0.22 0.087 +0.11
14.270 +0.03 0.060 +0.06
14.299 -0.09 0.034 0.00
Relaxed:
P1; a 7.864, b 8.531, c 8.953, α 89.0, β 89.7, γ 90.0
Be 0.255 0.064 0.534
Be 0.736 0.943 0.457
Be 0.934 0.503 0.757
Be 0.555 0.237 0.989
Be 0.410 0.759 0.995
Be 0.064 0.508 0.258
V 0.748 0.558 0.044
V 0.231 0.434 0.967
V 0.425 0.990 0.247
V 0.076 0.740 0.496
V 0.928 0.260 0.515
V 0.549 0.008 0.743
Cu 0.878 0.224 0.857
Cu 0.246 0.748 0.749
Cu 0.402 0.652 0.256
Cu 0.736 0.239 0.242
I 0.965 0.058 0.085
I 0.532 0.441 0.418
O 0.991 0.389 0.384
O 0.174 0.642 0.351
O 0.578 0.904 0.352
O 0.514 0.126 0.131
O 0.787 0.130 0.424
O 0.220 0.871 0.570
O 0.086 0.153 0.585
O 0.902 0.826 0.435
O 0.655 0.138 0.860
O 0.431 0.863 0.844
O 0.842 0.357 0.669
O 0.054 0.621 0.658
O 0.050 0.384 0.868
O 0.803 0.592 0.865
O 0.694 0.925 0.633
O 0.414 0.107 0.636
O 0.397 0.324 0.919
O 0.562 0.663 0.083
O 0.698 0.357 0.061
O 0.272 0.633 0.926
O 0.282 0.074 0.359
O 0.330 0.840 0.142
O 0.910 0.585 0.161
O 0.203 0.426 0.151
Be has 4 O at 1.57–1.69 Å; V has 4 O at 1.65–1.78 Å; Cu has 4 or 5 I/O at 1.87–2.84 Å (uncounted ones from 2.59); V–Cu contacts of 2.63 Å.
By those neighbours, no two Be share an anion; no two V share an anion; the Cu polyhedra share corners with one another and form isolated groups. All the bonds between cations and anions together form a three-dimensional network.

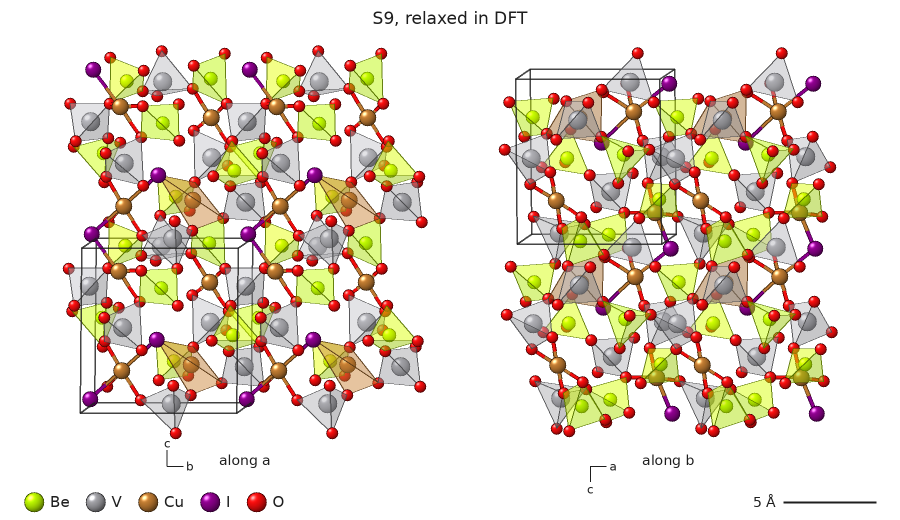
S9, relaxed in DFT, seen along a (left) and along b (right), with its conventional cell outlined. Polyhedra are drawn round Be, V and Cu where four to nine neighbours enclose it.

Volume 14.30 Å³/atom. Energy +10.4 meV/atom above DFT's lowest, where the learned potential had +9.1 above its own lowest of these.
On the final k-mesh, 3×3×3, the largest force is 0.030 eV/Å.
The gap is 0.97 eV, and the smallest direct one 1.03 eV.
The valence top lies at k = (0.000, 0.000, 0.000) in the calculated cell's axes in the up spin, and is 34% I p, 30% Cu d, 27% O p and 5% V d. Its inverse masses along x, y and z are 0.32, 0.17 and 0.22 per electron mass.
The conduction bottom lies at k = (0.000, 0.000, 0.333) in the calculated cell's axes in the down spin, and is 61% Cu d, 16% O p, 10% I p and 9% V d. Its inverse masses along x, y and z are 0.21, 0.10 and 0.10 per electron mass.
The net moment's size is 4.00 μB for the 42 atoms, with O 0.01 to 0.10, Cu 0.53 to 0.60 and I 0.20 to 0.23 in the atoms' spheres.
The relaxation and the bands in r²SCAN+rVV10 took 10584 s on 16 CPU cores (Intel(R) Xeon(R) Processor @ 2.80GHz).
The density of states per eV and atom, smeared by 0.1 eV, against the energy in eV from the valence top. An orbital's share counts only what lies in the atoms' spheres. Energies with no states are left out. Columns: total, Be p, O p, V d, Cu d, I p, up, down.
-7.0: 0.01 0.00 0.01 0.00 0.00 0.00 0.01 0.00
-6.8: 0.12 0.00 0.06 0.01 0.01 0.00 0.09 0.02
-6.6: 0.12 0.00 0.06 0.01 0.01 0.00 0.03 0.09
-6.4: 0.19 0.00 0.10 0.02 0.02 0.00 0.15 0.04
-6.2: 0.59 0.01 0.31 0.07 0.04 0.00 0.35 0.24
-6.0: 0.61 0.01 0.32 0.07 0.03 0.00 0.28 0.33
-5.8: 0.57 0.01 0.30 0.07 0.04 0.00 0.31 0.26
-5.6: 0.51 0.02 0.26 0.06 0.04 0.00 0.25 0.26
-5.4: 0.45 0.02 0.24 0.06 0.03 0.00 0.23 0.22
-5.2: 0.72 0.04 0.38 0.10 0.04 0.00 0.40 0.32
-5.0: 0.90 0.05 0.48 0.11 0.05 0.00 0.47 0.43
-4.8: 0.73 0.04 0.39 0.08 0.05 0.00 0.35 0.38
-4.6: 0.69 0.03 0.36 0.08 0.06 0.00 0.35 0.34
-4.4: 0.79 0.03 0.43 0.10 0.05 0.00 0.39 0.39
-4.2: 0.85 0.03 0.46 0.11 0.06 0.00 0.42 0.43
-4.0: 0.83 0.02 0.44 0.10 0.07 0.01 0.41 0.42
-3.8: 0.83 0.02 0.43 0.08 0.08 0.01 0.41 0.42
-3.6: 0.77 0.01 0.40 0.07 0.08 0.01 0.37 0.40
-3.4: 0.70 0.01 0.36 0.06 0.08 0.01 0.34 0.36
-3.2: 0.72 0.01 0.36 0.05 0.10 0.01 0.39 0.33
-3.0: 0.83 0.01 0.41 0.05 0.14 0.01 0.45 0.38
-2.8: 0.85 0.01 0.40 0.05 0.18 0.01 0.44 0.41
-2.6: 0.95 0.01 0.42 0.05 0.25 0.01 0.51 0.44
-2.4: 1.01 0.01 0.42 0.04 0.30 0.02 0.53 0.47
-2.2: 0.97 0.01 0.42 0.03 0.30 0.02 0.52 0.45
-2.0: 0.89 0.01 0.39 0.02 0.28 0.02 0.45 0.44
-1.8: 0.92 0.01 0.35 0.02 0.36 0.02 0.44 0.48
-1.6: 0.95 0.00 0.38 0.01 0.36 0.02 0.47 0.47
-1.4: 0.93 0.00 0.42 0.01 0.31 0.02 0.45 0.48
-1.2: 0.82 0.00 0.38 0.01 0.27 0.02 0.34 0.48
-1.0: 0.42 0.00 0.18 0.01 0.14 0.02 0.12 0.29
-0.8: 0.42 0.00 0.13 0.01 0.17 0.04 0.23 0.19
-0.6: 0.21 0.00 0.06 0.00 0.06 0.03 0.11 0.09
-0.4: 0.30 0.00 0.05 0.01 0.06 0.10 0.18 0.13
-0.2: 0.47 0.00 0.07 0.01 0.10 0.15 0.29 0.18
0.0: 0.23 0.00 0.03 0.00 0.05 0.08 0.12 0.11
0.2: 0.01 0.00 0.00 0.00 0.00 0.00 0.01 0.00
0.8: 0.02 0.00 0.00 0.00 0.01 0.00 0.00 0.02
1.0: 0.23 0.00 0.04 0.02 0.12 0.02 0.00 0.23
1.2: 0.19 0.00 0.03 0.02 0.10 0.02 0.00 0.19
1.4: 0.04 0.00 0.01 0.00 0.02 0.00 0.00 0.04
2.0: 0.05 0.00 0.01 0.03 0.00 0.00 0.04 0.01
2.2: 0.19 0.00 0.03 0.13 0.00 0.00 0.09 0.10
2.4: 0.22 0.00 0.04 0.15 0.00 0.00 0.12 0.11
2.6: 0.35 0.00 0.05 0.24 0.00 0.00 0.21 0.14
2.8: 0.81 0.01 0.14 0.54 0.01 0.00 0.42 0.39
3.0: 0.72 0.01 0.13 0.48 0.01 0.00 0.32 0.40
3.2: 0.44 0.00 0.08 0.29 0.00 0.00 0.21 0.23
3.4: 0.09 0.00 0.02 0.06 0.00 0.00 0.03 0.06
3.6: 0.09 0.00 0.02 0.06 0.00 0.00 0.06 0.04
3.8: 0.52 0.01 0.09 0.31 0.00 0.00 0.28 0.24
4.0: 0.63 0.01 0.12 0.37 0.00 0.00 0.32 0.31
4.2: 0.56 0.01 0.11 0.32 0.00 0.00 0.29 0.27
4.4: 0.79 0.01 0.16 0.45 0.00 0.00 0.39 0.39
4.6: 0.75 0.01 0.16 0.42 0.00 0.00 0.36 0.39
4.8: 0.59 0.01 0.13 0.32 0.00 0.00 0.29 0.31
5.0: 0.34 0.00 0.08 0.18 0.00 0.00 0.16 0.18
5.2: 0.05 0.00 0.01 0.02 0.00 0.00 0.03 0.02
5.4: 0.07 0.00 0.01 0.00 0.00 0.00 0.04 0.03
5.6: 0.10 0.00 0.01 0.00 0.00 0.00 0.05 0.05
5.8: 0.07 0.00 0.01 0.00 0.00 0.00 0.03 0.03
6.0: 0.14 0.00 0.02 0.00 0.00 0.00 0.07 0.07
6.2: 0.07 0.00 0.01 0.00 0.00 0.00 0.03 0.05
6.4: 0.08 0.00 0.01 0.00 0.00 0.00 0.06 0.02
6.6: 0.19 0.00 0.02 0.00 0.00 0.01 0.10 0.08
6.8: 0.21 0.00 0.03 0.01 0.01 0.01 0.10 0.11
7.0: 0.19 0.00 0.02 0.00 0.00 0.01 0.08 0.11
7.2: 0.16 0.00 0.02 0.00 0.00 0.00 0.08 0.08
7.4: 0.17 0.00 0.02 0.00 0.00 0.00 0.08 0.09
7.6: 0.17 0.00 0.02 0.00 0.00 0.00 0.08 0.09
7.8: 0.16 0.00 0.02 0.00 0.00 0.00 0.09 0.08
8.0: 0.26 0.00 0.03 0.01 0.00 0.00 0.14 0.12
8.2: 0.27 0.00 0.03 0.01 0.00 0.00 0.14 0.14
8.4: 0.22 0.00 0.02 0.00 0.00 0.00 0.10 0.12
8.6: 0.21 0.00 0.02 0.00 0.00 0.00 0.11 0.10
8.8: 0.19 0.00 0.02 0.00 0.00 0.00 0.09 0.10
9.0: 0.23 0.00 0.02 0.00 0.00 0.00 0.12 0.11

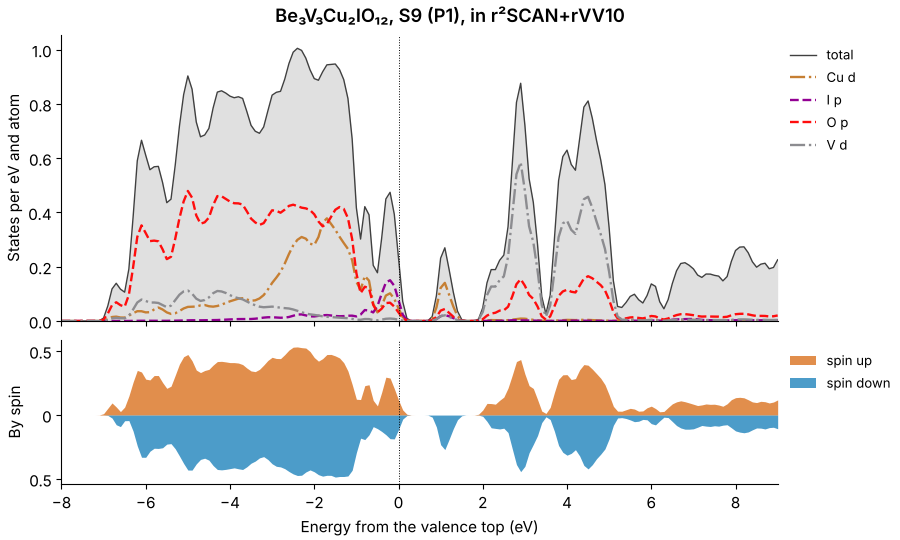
Density of states of S9, smeared by 0.1 eV. The gap on the k-mesh is 0.97 eV. The valence top has most weight on I p, and the conduction bottom on Cu d. No bands along a path were calculated for this cell of 42 atoms.
